# The electronic structure of KRb3Ca6Au2F18, state by state (part 2 of 2)

The nominal charges in KRb3Ca6Au2F18 are K +1, Rb +1, Ca +2, Au +1 and F -1. A search with a learned interatomic potential found its low states, of which a few were chosen to stand for the rest. The states were relaxed in DFT (VASP 6.6.1, r²SCAN+rVV10, PAW, a cutoff of 600 eV, no spin-orbit coupling and no U), keeping their symmetry. They were picked by the potential's energies, as the lowest states of the close polymorphs and of some unlike ones, with samples of the orderings, so some low states are left out. The relaxations used a coarser k-mesh than the final energies and bands. A structure is given by its space group, its conventional cell in Å and degrees, and one atom of each site, with its Wyckoff position and fractional coordinates. Wave vectors and meshes refer to the primitive cell that was calculated, which isn't always the one printed. An atom's neighbours are those within 1.2 times the distance of its nearest, with each distance scaled by the two atoms' covalent radii, and any within the sum of those radii.

F2-12, an ordering of polymorph S23, has 60 atoms in the cell that was calculated.
Relaxed:
P1; a 7.128, b 11.280, c 12.024, α 88.6, β 89.3, γ 89.4
K 0.384 0.762 0.528
K 0.896 0.126 0.032
Rb 0.396 0.123 0.026
Rb 0.389 0.268 0.764
Rb 0.407 0.801 0.022
Rb 0.890 0.266 0.760
Rb 0.908 0.797 0.019
Rb 0.884 0.782 0.533
Ca 0.380 0.578 0.757
Ca 0.136 0.457 0.017
Ca 0.137 0.448 0.498
Ca 0.390 0.296 0.262
Ca 0.142 0.963 0.276
Ca 0.390 0.629 0.267
Ca 0.880 0.575 0.756
Ca 0.639 0.456 0.017
Ca 0.636 0.449 0.498
Ca 0.890 0.297 0.263
Ca 0.641 0.963 0.275
Ca 0.890 0.630 0.269
Au 0.239 0.944 0.791
Au 0.163 0.097 0.536
Au 0.741 0.943 0.798
Au 0.617 0.098 0.535
F 0.162 0.936 0.466
F 0.140 0.961 0.095
F 0.140 0.642 0.394
F 0.140 0.271 0.144
F 0.389 0.346 0.967
F 0.141 0.663 0.154
F 0.390 0.088 0.267
F 0.149 0.260 0.596
F 0.380 0.588 0.945
F 0.130 0.633 0.643
F 0.388 0.463 0.379
F 0.134 0.463 0.813
F 0.384 0.454 0.610
F 0.131 0.096 0.846
F 0.359 0.789 0.755
F 0.391 0.469 0.156
F 0.392 0.834 0.276
F 0.139 0.288 0.376
F 0.607 0.937 0.466
F 0.659 0.961 0.094
F 0.634 0.643 0.394
F 0.643 0.271 0.144
F 0.890 0.340 0.968
F 0.644 0.664 0.153
F 0.890 0.088 0.270
F 0.638 0.260 0.596
F 0.882 0.582 0.945
F 0.629 0.632 0.641
F 0.888 0.463 0.380
F 0.633 0.463 0.813
F 0.885 0.452 0.609
F 0.645 0.100 0.845
F 0.851 0.782 0.770
F 0.890 0.469 0.157
F 0.892 0.835 0.288
F 0.638 0.289 0.376
Rb has 6 or 8 F at 2.60–3.09 Å; K has 8 F at 2.51–3.11 Å; Ca has 6 to 8 F at 2.18–2.57 Å; Au has 2 F at 1.99–2.02 Å.
By those neighbours, the Rb polyhedra share corners, edges and faces with one another and form chains; no two K share an anion; the Ca polyhedra share corners, edges and faces with one another and form a three-dimensional network; no two Au share an anion. All the bonds between cations and anions together form a three-dimensional network.
Volume 16.11 Å³/atom. Energy +6.9 meV/atom above DFT's lowest, where the learned potential had +6.0 above its own lowest of these.
On the final k-mesh, 3×2×2, the largest force is 0.018 eV/Å.
The gap is 2.98 eV, and direct to within 0.005 eV.
The valence top lies at k = (0.000, 0.500, 0.500) in the calculated cell's axes, and is, by the weights at the k-mesh's own edge, 76% Au d, 13% F p and 10% Au s. Its inverse masses along x, y and z are 1.69, 0.01 and 0.00 per electron mass.
The conduction bottom lies at k = (0.000, 0.000, 0.000) in the calculated cell's axes, and is, by the weights at the k-mesh's own edge, 48% Au d, 28% F p, 9% Au s and 5% F s. Its inverse masses along x, y and z are 0.43, 0.32 and 0.15 per electron mass.
The relaxation and the bands in r²SCAN+rVV10 took 13816 s on 16 CPU cores (AMD EPYC).
In our DFT code, on that code's own k-mesh, r²SCAN without rVV10 gives a gap of 3.01 eV and the hybrid with 41.5% exact exchange 6.38 eV. That share is 1/ε∞, with ε∞ = 2.41 from r²SCAN's linear response for F1-1, since this one's own ε∞ wasn't calculated. Adding the shift gives 6.35 eV.

F2-3, an ordering of polymorph S23, has 60 atoms in the cell that was calculated.
Its relaxation, from the learned potential's structure, with the volume in Å³/atom, the pressure in GPa, the largest force in eV/Å and the energy in meV/atom above the last step's:
16.271 -0.28 0.276 +0.74
15.948 +0.77 0.283 +0.82
16.115 -0.02 0.038 0.00
Relaxed:
P1; a 7.125, b 11.328, c 11.983, α 89.4, β 89.5, γ 89.4
K 0.890 0.282 0.763
K 0.903 0.789 0.030
Rb 0.397 0.118 0.019
Rb 0.394 0.267 0.755
Rb 0.405 0.794 0.017
Rb 0.384 0.781 0.536
Rb 0.897 0.121 0.022
Rb 0.885 0.774 0.536
Ca 0.381 0.576 0.760
Ca 0.138 0.454 0.017
Ca 0.137 0.451 0.500
Ca 0.389 0.294 0.261
Ca 0.140 0.959 0.272
Ca 0.389 0.627 0.269
Ca 0.881 0.579 0.763
Ca 0.638 0.454 0.017
Ca 0.639 0.445 0.495
Ca 0.891 0.294 0.262
Ca 0.642 0.960 0.272
Ca 0.890 0.626 0.269
Au 0.224 0.948 0.793
Au 0.115 0.105 0.536
Au 0.758 0.945 0.798
Au 0.667 0.102 0.535
F 0.125 0.945 0.463
F 0.142 0.948 0.090
F 0.137 0.641 0.395
F 0.142 0.269 0.143
F 0.390 0.341 0.965
F 0.140 0.662 0.154
F 0.390 0.085 0.262
F 0.121 0.267 0.600
F 0.384 0.580 0.948
F 0.134 0.631 0.647
F 0.388 0.461 0.379
F 0.133 0.462 0.814
F 0.391 0.454 0.609
F 0.127 0.109 0.828
F 0.339 0.787 0.778
F 0.390 0.466 0.157
F 0.392 0.833 0.284
F 0.140 0.288 0.376
F 0.643 0.943 0.463
F 0.656 0.949 0.091
F 0.637 0.639 0.397
F 0.642 0.270 0.143
F 0.890 0.343 0.963
F 0.642 0.661 0.154
F 0.891 0.086 0.265
F 0.669 0.264 0.598
F 0.884 0.586 0.952
F 0.627 0.644 0.658
F 0.890 0.460 0.379
F 0.638 0.462 0.814
F 0.881 0.463 0.610
F 0.656 0.106 0.830
F 0.868 0.783 0.786
F 0.890 0.465 0.157
F 0.891 0.831 0.281
F 0.638 0.286 0.375
Rb has 6 or 8 F at 2.58–3.12 Å; K has 6 or 8 F at 2.51–2.95 Å (uncounted ones from 3.04); Ca has 6 to 8 F at 2.18–2.57 Å; Au has 2 F at 1.99–2.02 Å.
By those neighbours, the Rb polyhedra share corners, edges and faces with one another and form chains; no two K share an anion; the Ca polyhedra share corners, edges and faces with one another and form a three-dimensional network; no two Au share an anion. All the bonds between cations and anions together form a three-dimensional network.

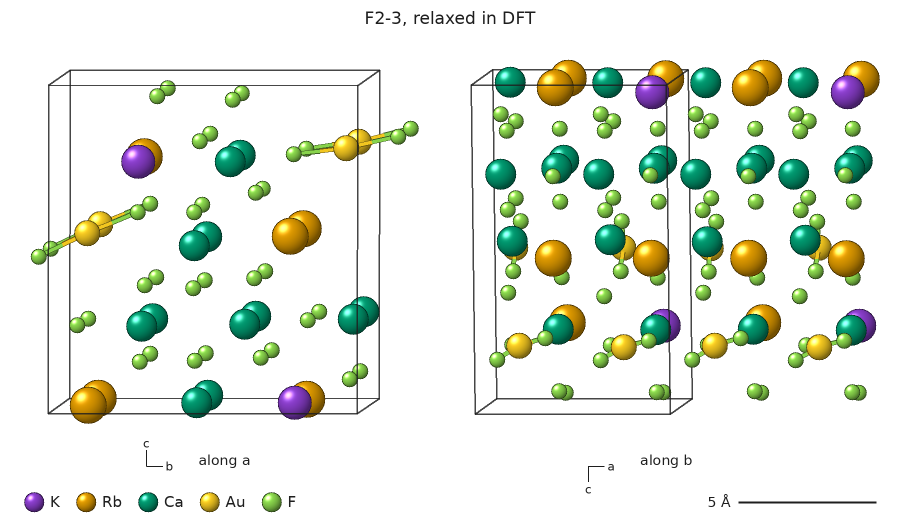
F2-3, relaxed in DFT, seen along a (left) and along b (right), with its conventional cell outlined. The bonds of Rb, K and Ca are left out.

Volume 16.12 Å³/atom. Energy +5.2 meV/atom above DFT's lowest, where the learned potential had +4.2 above its own lowest of these.
On the final k-mesh, 3×2×2, the largest force is 0.039 eV/Å.
The gap is 2.95 eV, and direct to within 0.005 eV.
The valence top lies at k = (0.000, 0.500, 0.500) in the calculated cell's axes, and is, by the weights at the k-mesh's own edge, 76% Au d, 13% F p and 10% Au s. Its inverse masses along x, y and z are 1.68, 0.01 and 0.01 per electron mass.
The conduction bottom lies at k = (0.000, 0.000, 0.000) in the calculated cell's axes, and is, by the weights at the k-mesh's own edge, 48% Au d, 28% F p, 9% Au s and 5% F s. Its inverse masses along x, y and z are 0.43, 0.33 and 0.16 per electron mass.
The relaxation and the bands in r²SCAN+rVV10 took 10907 s on 16 CPU cores (AMD EPYC).
In our DFT code, on that code's own k-mesh, r²SCAN without rVV10 gives a gap of 2.97 eV and the hybrid with 41.5% exact exchange 6.34 eV. That share is 1/ε∞, with ε∞ = 2.41 from r²SCAN's linear response for F1-1, since this one's own ε∞ wasn't calculated. Adding the shift gives 6.31 eV.
The density of states per eV and atom, smeared by 0.1 eV, against the energy in eV from the valence top. An orbital's share counts only what lies in the atoms' spheres. Energies with no states are left out. Columns: total, F p, Ca d, Rb d, Au d.
-6.6: 0.15 0.09 0.00 0.00 0.03
-6.4: 0.47 0.27 0.00 0.00 0.11
-6.2: 0.04 0.02 0.00 0.00 0.01
-5.2: 0.02 0.01 0.00 0.00 0.00
-5.0: 0.40 0.24 0.00 0.00 0.06
-4.8: 0.80 0.51 0.00 0.00 0.10
-4.6: 0.78 0.51 0.01 0.00 0.07
-4.4: 0.91 0.63 0.01 0.00 0.04
-4.2: 0.96 0.68 0.02 0.00 0.01
-4.0: 1.01 0.73 0.02 0.00 0.01
-3.8: 1.31 0.95 0.02 0.00 0.01
-3.6: 1.44 1.06 0.02 0.00 0.01
-3.4: 1.62 1.21 0.03 0.00 0.01
-3.2: 1.27 0.96 0.02 0.00 0.01
-3.0: 1.24 0.95 0.02 0.00 0.01
-2.8: 1.59 1.24 0.02 0.00 0.01
-2.6: 1.69 1.32 0.02 0.00 0.04
-2.4: 1.29 0.90 0.01 0.00 0.14
-2.2: 0.91 0.47 0.01 0.00 0.28
-2.0: 0.67 0.28 0.00 0.00 0.26
-1.8: 0.53 0.25 0.00 0.00 0.18
-1.6: 0.17 0.06 0.00 0.00 0.09
-1.4: 0.54 0.10 0.00 0.00 0.39
-1.2: 0.77 0.17 0.00 0.00 0.53
-1.0: 0.38 0.07 0.00 0.00 0.25
-0.8: 0.15 0.02 0.00 0.00 0.09
-0.6: 0.06 0.01 0.00 0.00 0.04
-0.4: 0.10 0.01 0.00 0.00 0.05
-0.2: 0.03 0.00 0.00 0.00 0.01
0.0: 0.04 0.00 0.00 0.00 0.03
0.2: 0.01 0.00 0.00 0.00 0.00
2.8: 0.01 0.00 0.00 0.00 0.00
3.0: 0.10 0.02 0.00 0.00 0.03
3.2: 0.06 0.01 0.00 0.00 0.02
3.4: 0.08 0.02 0.00 0.00 0.02
3.6: 0.09 0.02 0.00 0.00 0.02
3.8: 0.09 0.02 0.00 0.00 0.02
4.0: 0.03 0.00 0.00 0.00 0.00
4.2: 0.14 0.02 0.00 0.00 0.02
4.4: 0.06 0.01 0.00 0.00 0.01
4.6: 0.03 0.00 0.00 0.00 0.00
4.8: 0.04 0.00 0.00 0.00 0.00
5.0: 0.11 0.01 0.00 0.00 0.01
5.2: 0.06 0.01 0.00 0.00 0.00
5.4: 0.04 0.00 0.00 0.00 0.00
5.6: 0.04 0.00 0.00 0.00 0.00
5.8: 0.11 0.01 0.00 0.00 0.00
6.0: 0.13 0.01 0.01 0.00 0.00
6.2: 0.14 0.01 0.01 0.00 0.00
6.4: 0.14 0.01 0.02 0.00 0.00
6.6: 0.25 0.02 0.07 0.01 0.00
6.8: 0.44 0.04 0.15 0.01 0.00
7.0: 0.56 0.04 0.22 0.02 0.00
7.2: 0.50 0.03 0.21 0.02 0.00
7.4: 0.49 0.03 0.20 0.02 0.00
7.6: 0.66 0.03 0.29 0.03 0.00
7.8: 0.69 0.03 0.31 0.04 0.00
8.0: 0.86 0.04 0.44 0.04 0.00
8.2: 1.02 0.04 0.55 0.05 0.00
8.4: 1.01 0.04 0.55 0.05 0.00
8.6: 0.97 0.04 0.52 0.06 0.00
8.8: 0.80 0.03 0.41 0.06 0.00

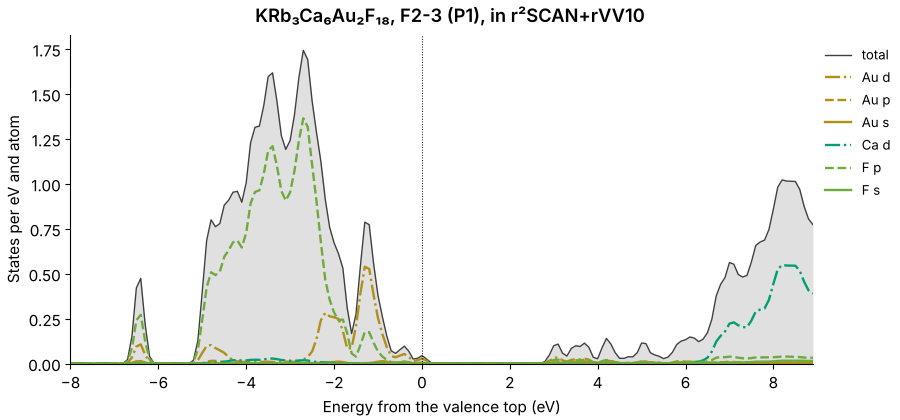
Density of states of F2-3, smeared by 0.1 eV. The gap on the k-mesh is 2.95 eV. The valence top has most weight on Au d, and the conduction bottom on Au d. No bands along a path were calculated for this cell of 60 atoms.

F2-6, an ordering of polymorph S23, has 60 atoms in the cell that was calculated.
Relaxed:
P1; a 3.565, b 11.286, c 12.051, α 89.1, β 89.3, γ 89.4
K 0.793 0.125 0.030
Rb 0.778 0.264 0.761
Rb 0.819 0.796 0.021
Rb 0.766 0.777 0.534
Ca 0.759 0.574 0.759
Ca 0.275 0.452 0.016
Ca 0.273 0.450 0.498
Ca 0.780 0.296 0.261
Ca 0.283 0.964 0.269
Ca 0.780 0.629 0.268
Au 0.475 0.943 0.803
Au 0.277 0.103 0.530
F 0.266 0.943 0.458
F 0.302 0.964 0.088
F 0.274 0.643 0.394
F 0.284 0.269 0.143
F 0.780 0.338 0.968
F 0.286 0.663 0.154
F 0.781 0.089 0.263
F 0.285 0.263 0.595
F 0.763 0.581 0.947
F 0.258 0.632 0.647
F 0.777 0.464 0.379
F 0.267 0.460 0.814
F 0.769 0.454 0.609
F 0.276 0.099 0.852
F 0.701 0.784 0.772
F 0.781 0.467 0.156
F 0.785 0.835 0.277
F 0.277 0.290 0.374
Rb has 7 or 8 F at 2.62–3.16 Å; K has 8 F at 2.50–2.86 Å; Ca has 6 to 8 F at 2.18–2.55 Å; Au has 2 F at 1.99–2.01 Å.
By those neighbours, the Rb polyhedra share corners, edges and faces with one another and form chains and sheets; the K polyhedra share faces with one another and form chains; the Ca polyhedra share corners, edges and faces with one another and form a three-dimensional network; no two Au share an anion. All the bonds between cations and anions together form a three-dimensional network.
Volume 16.16 Å³/atom. Energy +5.8 meV/atom above DFT's lowest, where the learned potential had +4.5 above its own lowest of these.
On the final k-mesh, 3×2×2, the largest force is 0.015 eV/Å.
The gap is 3.05 eV, and direct to within 0.005 eV.
The valence top lies at k = (0.000, 0.500, 0.500) in the calculated cell's axes, and is, by the weights at the k-mesh's own edge, 75% Au d, 13% F p and 11% Au s. Its inverse masses along x, y and z are 1.86, 0.01 and 0.00 per electron mass.
The conduction bottom lies at k = (0.000, 0.000, 0.000) in the calculated cell's axes, and is, by the weights at the k-mesh's own edge, 48% Au d, 28% F p, 8% Au s, 5% F s and 3% Rb s. Its inverse masses along x, y and z are 0.44, 0.33 and 0.14 per electron mass.
The relaxation and the bands in r²SCAN+rVV10 took 18759 s on 16 CPU cores (Intel(R) Xeon(R) Processor @ 2.80GHz).
In our DFT code, on that code's own k-mesh, r²SCAN without rVV10 gives a gap of 3.07 eV and the hybrid with 41.5% exact exchange 6.43 eV. That share is 1/ε∞, with ε∞ = 2.41 from r²SCAN's linear response for F1-1, since this one's own ε∞ wasn't calculated. Adding the shift gives 6.40 eV.

F3-1, one ordering of polymorph F3, has 60 atoms in the cell that was calculated.
Its relaxation, from the learned potential's structure, with the volume in Å³/atom, the pressure in GPa, the largest force in eV/Å and the energy in meV/atom above the last step's:
16.128 -0.28 0.315 +0.85
15.808 +0.66 0.324 +0.87
15.999 -0.08 0.085 +0.07
15.978 -0.15 0.033 0.00
Relaxed:
P1; a 3.555, b 11.870, c 22.726, α 90.0, β 89.4, γ 88.4
K 0.034 0.980 0.602
K 0.235 0.216 0.363
Rb 0.253 0.008 0.943
Rb 0.391 0.457 0.941
Rb 0.267 0.477 0.613
Rb 0.245 0.470 0.446
Rb 0.253 0.989 0.114
Rb 0.352 0.485 0.105
Ca 0.286 0.228 0.692
Ca 0.758 0.983 0.765
Ca 0.784 0.504 0.775
Ca 0.264 0.746 0.859
Ca 0.725 0.725 0.523
Ca 0.266 0.736 0.692
Ca 0.232 0.222 0.214
Ca 0.741 0.956 0.281
Ca 0.747 0.474 0.278
Ca 0.240 0.717 0.358
Ca 0.785 0.739 0.024
Ca 0.264 0.727 0.192
Au 0.614 0.209 0.521
Au 0.109 0.229 0.843
Au 0.655 0.992 0.450
Au 0.889 0.236 0.038
F 0.748 0.544 0.529
F 0.564 0.912 0.528
F 0.774 0.609 0.686
F 0.755 0.867 0.868
F 0.256 0.063 0.826
F 0.757 0.849 0.681
F 0.286 0.744 0.960
F 0.929 0.392 0.854
F 0.267 0.033 0.703
F 0.793 0.319 0.649
F 0.272 0.627 0.777
F 0.770 0.176 0.745
F 0.295 0.406 0.740
F 0.683 0.202 0.960
F 0.480 0.140 0.599
F 0.262 0.850 0.774
F 0.222 0.732 0.590
F 0.770 0.620 0.866
F 0.853 0.552 0.019
F 0.763 0.926 0.026
F 0.777 0.613 0.176
F 0.732 0.833 0.362
F 0.748 0.060 0.371
F 0.755 0.855 0.185
F 0.228 0.717 0.462
F 0.246 0.419 0.334
F 0.234 0.068 0.274
F 0.733 0.113 0.182
F 0.253 0.615 0.273
F 0.737 0.270 0.273
F 0.249 0.411 0.214
F 0.742 0.284 0.445
F 0.107 0.270 0.116
F 0.249 0.837 0.275
F 0.281 0.738 0.088
F 0.746 0.598 0.371
Rb has 6 to 8 F at 2.61–3.20 Å; K has 7 or 8 F at 2.50–3.01 Å; Ca has 6 to 9 F at 2.16–2.72 Å; Au has 2 F at 1.97–2.05 Å.
By those neighbours, the Rb polyhedra share corners, edges and faces with one another and form chains and sheets; the K polyhedra share edges and faces with one another and form chains; the Ca polyhedra share corners, edges and faces with one another and form a three-dimensional network; no two Au share an anion. All the bonds between cations and anions together form a three-dimensional network.

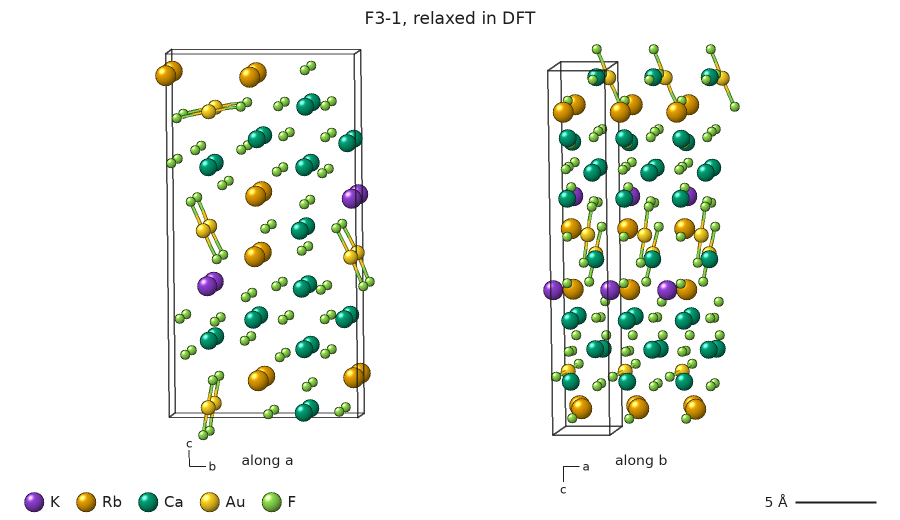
F3-1, relaxed in DFT, seen along a (left) and along b (right), with its conventional cell outlined. The bonds of Rb, K and Ca are left out.

Volume 15.98 Å³/atom. Energy +4.7 meV/atom above DFT's lowest, where the learned potential had +6.1 above its own lowest of these.
On the final k-mesh, 7×2×1, the largest force is 0.034 eV/Å.
The gap is 2.83 eV, and the smallest direct one 3.26 eV.
The valence top lies at k = (0.429, 0.500, 0.000) in the calculated cell's axes, and is, by the weights at the k-mesh's own edge, 74% Au d, 16% F p and 9% Au s. Its inverse masses along x, y and z are 0.59, 0.01 and 0.01 per electron mass.
The conduction bottom lies at k = (0.000, 0.000, 0.000) in the calculated cell's axes, and is, by the weights at the k-mesh's own edge, 47% Au d, 28% F p, 10% Au s, 5% F s and 5% K s. Its inverse masses along x, y and z are 0.36, 0.15 and 0.09 per electron mass.
The relaxation and the bands in r²SCAN+rVV10 took 16563 s on 16 CPU cores (AMD EPYC).
In our DFT code, on that code's own k-mesh, r²SCAN without rVV10 gives a gap of 2.89 eV and the hybrid with 41.5% exact exchange 6.30 eV. That share is 1/ε∞, with ε∞ = 2.41 from r²SCAN's linear response for F1-1, since this one's own ε∞ wasn't calculated. Adding the shift gives 6.24 eV.
The density of states per eV and atom, smeared by 0.1 eV, against the energy in eV from the valence top. An orbital's share counts only what lies in the atoms' spheres. Energies with no states are left out. Columns: total, F p, Ca d, Rb d, Au d.
-6.8: 0.05 0.03 0.00 0.00 0.01
-6.6: 0.26 0.15 0.00 0.00 0.06
-6.4: 0.29 0.17 0.00 0.00 0.06
-6.2: 0.07 0.04 0.00 0.00 0.01
-5.4: 0.02 0.01 0.00 0.00 0.00
-5.2: 0.26 0.16 0.00 0.00 0.03
-5.0: 0.69 0.44 0.01 0.00 0.07
-4.8: 0.97 0.64 0.01 0.00 0.09
-4.6: 1.07 0.74 0.01 0.00 0.05
-4.4: 0.99 0.70 0.02 0.00 0.02
-4.2: 0.95 0.69 0.02 0.00 0.01
-4.0: 1.33 0.97 0.02 0.00 0.02
-3.8: 1.44 1.06 0.02 0.00 0.01
-3.6: 1.55 1.17 0.02 0.00 0.01
-3.4: 1.48 1.13 0.02 0.00 0.01
-3.2: 1.09 0.84 0.02 0.00 0.01
-3.0: 1.49 1.15 0.02 0.00 0.02
-2.8: 1.64 1.26 0.01 0.01 0.03
-2.6: 1.29 0.93 0.01 0.00 0.11
-2.4: 0.92 0.52 0.01 0.00 0.23
-2.2: 0.55 0.25 0.00 0.00 0.21
-2.0: 0.29 0.14 0.00 0.00 0.09
-1.8: 0.31 0.13 0.00 0.00 0.12
-1.6: 0.42 0.08 0.00 0.00 0.29
-1.4: 0.64 0.13 0.00 0.00 0.44
-1.2: 0.64 0.11 0.00 0.00 0.47
-1.0: 0.21 0.03 0.00 0.00 0.15
-0.8: 0.07 0.01 0.00 0.00 0.05
-0.6: 0.08 0.01 0.00 0.00 0.05
-0.4: 0.11 0.02 0.00 0.00 0.06
-0.2: 0.06 0.01 0.00 0.00 0.04
0.0: 0.08 0.01 0.00 0.00 0.05
0.2: 0.01 0.00 0.00 0.00 0.00
2.8: 0.04 0.01 0.00 0.00 0.01
3.0: 0.10 0.02 0.00 0.00 0.03
3.2: 0.05 0.01 0.00 0.00 0.02
3.4: 0.06 0.01 0.00 0.00 0.01
3.6: 0.13 0.02 0.00 0.00 0.03
3.8: 0.07 0.01 0.00 0.00 0.02
4.0: 0.10 0.02 0.00 0.00 0.02
4.2: 0.03 0.00 0.00 0.00 0.00
4.4: 0.06 0.01 0.00 0.00 0.00
4.6: 0.10 0.01 0.00 0.00 0.01
4.8: 0.07 0.01 0.00 0.00 0.00
5.0: 0.05 0.00 0.00 0.00 0.00
5.2: 0.09 0.01 0.00 0.00 0.00
5.4: 0.01 0.00 0.00 0.00 0.00
5.6: 0.06 0.00 0.00 0.00 0.00
5.8: 0.12 0.01 0.01 0.01 0.00
6.0: 0.17 0.01 0.01 0.00 0.00
6.2: 0.23 0.02 0.06 0.00 0.00
6.4: 0.24 0.02 0.07 0.01 0.00
6.6: 0.34 0.03 0.11 0.01 0.00
6.8: 0.44 0.03 0.16 0.02 0.00
7.0: 0.64 0.04 0.27 0.03 0.00
7.2: 0.71 0.04 0.32 0.03 0.00
7.4: 0.70 0.04 0.33 0.03 0.00
7.6: 0.78 0.04 0.38 0.04 0.00
7.8: 0.85 0.04 0.43 0.05 0.00
8.0: 0.87 0.03 0.46 0.05 0.00
8.2: 0.88 0.03 0.47 0.05 0.00
8.4: 0.86 0.03 0.45 0.06 0.00
8.6: 0.81 0.03 0.42 0.06 0.00

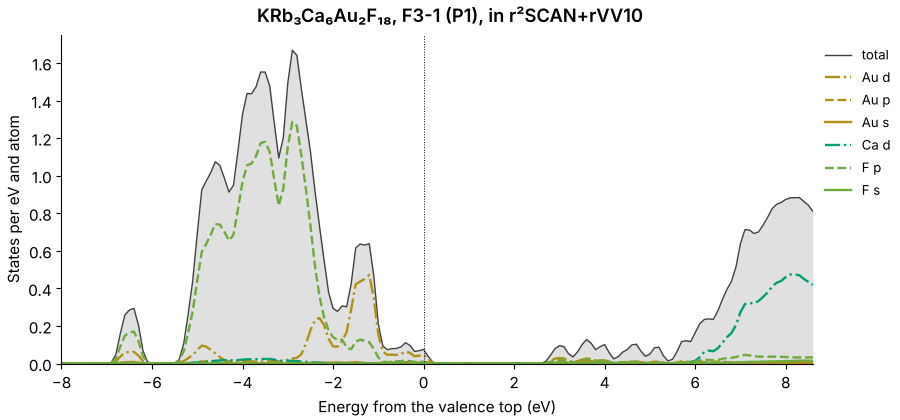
Density of states of F3-1, smeared by 0.1 eV. The gap on the k-mesh is 2.83 eV. The valence top has most weight on Au d, and the conduction bottom on Au d. No bands along a path were calculated for this cell of 60 atoms.

F3-11, an ordering of polymorph F3, has 60 atoms in the cell that was calculated.
Relaxed:
P1; a 3.544, b 12.116, c 22.436, α 90.4, β 91.7, γ 90.1
K 0.859 0.024 0.606
K 0.739 0.495 0.106
Rb 0.714 0.008 0.942
Rb 0.706 0.503 0.939
Rb 0.681 0.756 0.854
Rb 0.873 0.530 0.444
Rb 0.836 0.784 0.360
Rb 0.761 0.010 0.114
Ca 0.603 0.774 0.697
Ca 0.182 0.025 0.770
Ca 0.176 0.499 0.774
Ca 0.702 0.253 0.858
Ca 0.299 0.284 0.529
Ca 0.701 0.274 0.692
Ca 0.795 0.769 0.203
Ca 0.298 0.048 0.281
Ca 0.295 0.522 0.272
Ca 0.806 0.285 0.360
Ca 0.234 0.257 0.026
Ca 0.775 0.270 0.193
Au 0.377 0.780 0.527
Au 0.736 0.574 0.593
Au 0.338 0.014 0.452
Au 0.041 0.763 0.027
F 0.432 0.468 0.538
F 0.335 0.095 0.530
F 0.195 0.393 0.687
F 0.205 0.135 0.869
F 0.688 0.964 0.826
F 0.204 0.155 0.679
F 0.722 0.254 0.962
F 0.184 0.592 0.860
F 0.661 0.960 0.706
F 0.046 0.675 0.649
F 0.685 0.381 0.781
F 0.132 0.809 0.756
F 0.658 0.609 0.749
F 0.207 0.822 0.949
F 0.388 0.858 0.607
F 0.703 0.161 0.771
F 0.798 0.264 0.589
F 0.204 0.367 0.874
F 0.225 0.441 0.027
F 0.237 0.076 0.029
F 0.270 0.384 0.176
F 0.307 0.171 0.363
F 0.339 0.949 0.369
F 0.275 0.143 0.186
F 0.798 0.294 0.465
F 0.806 0.576 0.330
F 0.797 0.937 0.260
F 0.289 0.862 0.164
F 0.791 0.382 0.273
F 0.302 0.726 0.264
F 0.781 0.581 0.209
F 0.364 0.705 0.447
F 0.857 0.704 0.103
F 0.795 0.164 0.276
F 0.748 0.259 0.091
F 0.312 0.402 0.372
Rb has 7 or 8 F at 2.60–3.07 Å; K has 7 F at 2.51–2.94 Å; Ca has 6 to 9 F at 2.19–2.72 Å (uncounted ones from 2.75); Au has 2 F at 1.99–2.05 Å.
By those neighbours, the Rb polyhedra share corners, edges and faces with one another and form chains and sheets; the K polyhedra share edges with one another and form chains; the Ca polyhedra share corners, edges and faces with one another and form a three-dimensional network; no two Au share an anion. All the bonds between cations and anions together form a three-dimensional network.
Volume 16.05 Å³/atom. Energy +7.2 meV/atom above DFT's lowest, where the learned potential had +7.0 above its own lowest of these.
On the final k-mesh, 7×2×1, the largest force is 0.025 eV/Å.
The gap is 2.69 eV, and the smallest direct one 3.00 eV.
The valence top lies at k = (0.429, 0.500, 0.000) in the calculated cell's axes, and is, by the weights at the k-mesh's own edge, 76% Au d, 14% F p and 8% Au s. Its inverse masses along x, y and z are 0.37, 0.07 and 0.01 per electron mass.
The conduction bottom lies at k = (0.000, 0.000, 0.000) in the calculated cell's axes, and is, by the weights at the k-mesh's own edge, 48% Au d, 27% F p, 11% Au s and 6% F s. Its inverse masses along x, y and z are 0.42, 0.28 and 0.01 per electron mass.
The relaxation and the bands in r²SCAN+rVV10 took 7709 s on 16 CPU cores (AMD EPYC).
In our DFT code, on that code's own k-mesh, r²SCAN without rVV10 gives a gap of 2.74 eV and the hybrid with 41.5% exact exchange 6.16 eV. That share is 1/ε∞, with ε∞ = 2.41 from r²SCAN's linear response for F1-1, since this one's own ε∞ wasn't calculated. Adding the shift gives 6.11 eV.

F3-16, an ordered state, has 60 atoms in the cell that was calculated.
Relaxed:
P1; a 3.562, b 11.998, c 22.373, α 88.9, β 89.2, γ 89.1
K 0.685 0.764 0.858
K 0.710 0.781 0.351
Rb 0.690 0.015 0.940
Rb 0.699 0.532 0.611
Rb 0.683 0.017 0.444
Rb 0.708 0.533 0.443
Rb 0.716 0.013 0.114
Rb 0.426 0.533 0.102
Ca 0.696 0.766 0.705
Ca 0.200 0.032 0.771
Ca 0.190 0.507 0.776
Ca 0.687 0.267 0.857
Ca 0.202 0.275 0.529
Ca 0.705 0.274 0.692
Ca 0.752 0.770 0.200
Ca 0.217 0.040 0.282
Ca 0.220 0.520 0.272
Ca 0.709 0.282 0.361
Ca 0.172 0.261 0.023
Ca 0.708 0.270 0.194
Au 0.374 0.764 0.525
Au 0.079 0.535 0.948
Au 0.939 0.016 0.609
Au 0.036 0.764 0.018
F 0.203 0.458 0.526
F 0.153 0.083 0.531
F 0.199 0.401 0.682
F 0.190 0.145 0.869
F 0.696 0.963 0.823
F 0.213 0.162 0.687
F 0.674 0.256 0.961
F 0.193 0.610 0.869
F 0.741 0.963 0.691
F 0.189 0.649 0.682
F 0.694 0.388 0.772
F 0.200 0.829 0.759
F 0.686 0.621 0.773
F 0.188 0.831 0.939
F 0.589 0.788 0.605
F 0.699 0.163 0.774
F 0.698 0.286 0.590
F 0.183 0.381 0.860
F 0.966 0.445 0.023
F 0.194 0.080 0.027
F 0.204 0.381 0.182
F 0.210 0.161 0.372
F 0.201 0.933 0.363
F 0.213 0.142 0.188
F 0.704 0.267 0.465
F 0.715 0.578 0.328
F 0.726 0.935 0.254
F 0.252 0.859 0.159
F 0.709 0.381 0.275
F 0.237 0.724 0.262
F 0.744 0.580 0.205
F 0.194 0.728 0.443
F 0.877 0.706 0.099
F 0.711 0.160 0.281
F 0.669 0.262 0.090
F 0.205 0.398 0.373
Rb has 6 to 8 F at 2.61–3.09 Å; K has 8 F at 2.50–2.97 Å; Ca has 6 to 9 F at 2.17–2.66 Å (uncounted ones from 2.74); Au has 2 F at 1.98–2.05 Å.
By those neighbours, the Rb polyhedra share corners, edges and faces with one another and form chains; the K polyhedra share faces with one another and form chains; the Ca polyhedra share corners, edges and faces with one another and form a three-dimensional network; no two Au share an anion. All the bonds between cations and anions together form a three-dimensional network.
Volume 15.93 Å³/atom. Energy +6.4 meV/atom above DFT's lowest, where the learned potential had +7.2 above its own lowest of these.
On the final k-mesh, 7×2×1, the largest force is 0.041 eV/Å.
The gap is 2.89 eV, and the smallest direct one 3.39 eV.
The valence top lies at k = (0.429, 0.500, 0.000) in the calculated cell's axes, and is, by the weights at the k-mesh's own edge, 75% Au d, 16% F p and 9% Au s. Its inverse masses along x, y and z are 0.72, 0.02 and 0.01 per electron mass.
The conduction bottom lies at k = (0.000, 0.000, 0.000) in the calculated cell's axes, and is, by the weights at the k-mesh's own edge, 47% Au d, 27% F p, 10% Au s and 6% F s. Its inverse masses along x, y and z are 0.44, 0.20 and 0.23 per electron mass.
The relaxation and the bands in r²SCAN+rVV10 took 8452 s on 16 CPU cores (AMD EPYC).
In our DFT code, on that code's own k-mesh, r²SCAN without rVV10 gives a gap of 2.96 eV and the hybrid with 41.5% exact exchange 6.38 eV. That share is 1/ε∞, with ε∞ = 2.41 from r²SCAN's linear response for F1-1, since this one's own ε∞ wasn't calculated. Adding the shift gives 6.30 eV.

F3-172, an ordering of polymorph F3, has 60 atoms in the cell that was calculated.
Relaxed:
P1; a 3.542, b 12.005, c 22.647, α 89.7, β 89.7, γ 88.1
Rb 0.245 0.002 0.944
K 0.375 0.484 0.936
Rb 0.076 0.982 0.600
K 0.268 0.485 0.618
Rb 0.250 0.466 0.447
Rb 0.251 0.210 0.362
Rb 0.249 0.980 0.112
Rb 0.361 0.482 0.102
Ca 0.279 0.240 0.695
Ca 0.754 0.993 0.767
Ca 0.786 0.509 0.777
Ca 0.263 0.751 0.858
Ca 0.732 0.712 0.525
Ca 0.259 0.739 0.693
Ca 0.233 0.222 0.206
Ca 0.745 0.947 0.277
Ca 0.758 0.470 0.275
Ca 0.247 0.709 0.358
Ca 0.786 0.734 0.023
Ca 0.267 0.721 0.191
Au 0.638 0.217 0.526
Au 0.099 0.237 0.848
Au 0.683 0.978 0.446
Au 0.821 0.237 0.041
F 0.752 0.533 0.536
F 0.597 0.898 0.523
F 0.772 0.612 0.687
F 0.752 0.870 0.868
F 0.245 0.072 0.829
F 0.746 0.852 0.681
F 0.286 0.739 0.959
F 0.922 0.399 0.861
F 0.262 0.043 0.707
F 0.789 0.339 0.654
F 0.271 0.632 0.778
F 0.766 0.186 0.748
F 0.295 0.412 0.745
F 0.708 0.177 0.963
F 0.517 0.155 0.606
F 0.256 0.857 0.774
F 0.230 0.725 0.591
F 0.773 0.625 0.867
F 0.852 0.549 0.013
F 0.758 0.916 0.026
F 0.781 0.609 0.175
F 0.738 0.824 0.360
F 0.770 0.045 0.366
F 0.756 0.849 0.183
F 0.234 0.706 0.463
F 0.259 0.419 0.333
F 0.237 0.060 0.263
F 0.730 0.116 0.171
F 0.260 0.611 0.272
F 0.744 0.266 0.267
F 0.262 0.410 0.212
F 0.758 0.285 0.449
F 0.932 0.303 0.119
F 0.254 0.830 0.273
F 0.283 0.730 0.087
F 0.755 0.593 0.372
Rb has 7 or 8 F at 2.59–3.17 Å; K has 5 or 8 F at 2.57–3.01 Å; Ca has 6 to 9 F at 2.16–2.72 Å (uncounted ones from 2.80); Au has 2 F at 1.97–2.06 Å.
By those neighbours, the Rb polyhedra share corners, edges and faces with one another and form chains; the K polyhedra share edges and faces with one another and form chains; the Ca polyhedra share corners, edges and faces with one another and form a three-dimensional network; no two Au share an anion. All the bonds between cations and anions together form a three-dimensional network.
Volume 16.04 Å³/atom. Energy +9.7 meV/atom above DFT's lowest, where the learned potential had +10.0 above its own lowest of these.
On the final k-mesh, 7×2×1, the largest force is 0.036 eV/Å.
The gap is 2.77 eV, and the smallest direct one 3.38 eV.
The valence top lies at k = (0.429, 0.000, 0.000) in the calculated cell's axes, and is, by the weights at the k-mesh's own edge, 75% Au d, 15% F p and 8% Au s. Its inverse masses along x, y and z are 0.86, 0.01 and 0.00 per electron mass.
The conduction bottom lies at k = (0.000, 0.000, 0.000) in the calculated cell's axes, and is, by the weights at the k-mesh's own edge, 48% Au d, 28% F p, 9% Au s, 5% F s and 3% Rb s. Its inverse masses along x, y and z are 0.39, 0.13 and 0.07 per electron mass.
The relaxation and the bands in r²SCAN+rVV10 took 27356 s on 16 CPU cores (AMD EPYC), not counting earlier runs of it.
In our DFT code, on that code's own k-mesh, r²SCAN without rVV10 gives a gap of 2.85 eV and the hybrid with 41.5% exact exchange 6.31 eV. That share is 1/ε∞, with ε∞ = 2.41 from r²SCAN's linear response for F1-1, since this one's own ε∞ wasn't calculated. Adding the shift gives 6.23 eV.

F3-66, an ordering of polymorph F3, has 60 atoms in the cell that was calculated.
Relaxed:
P1; a 3.542, b 12.095, c 22.516, α 90.2, β 92.0, γ 90.2
Rb 0.294 0.003 0.055
Rb 0.303 0.495 0.063
Rb 0.328 0.752 0.145
Rb 0.087 0.015 0.397
Rb 0.120 0.538 0.557
K 0.166 0.788 0.644
K 0.238 0.018 0.883
Rb 0.276 0.506 0.897
Ca 0.412 0.768 0.301
Ca 0.832 0.021 0.229
Ca 0.835 0.494 0.224
Ca 0.307 0.245 0.141
Ca 0.692 0.289 0.472
Ca 0.308 0.274 0.308
Ca 0.203 0.781 0.795
Ca 0.699 0.051 0.719
Ca 0.703 0.530 0.726
Ca 0.190 0.290 0.641
Ca 0.772 0.248 0.973
Ca 0.229 0.273 0.807
Au 0.595 0.776 0.479
Au 0.261 0.574 0.407
Au 0.642 0.012 0.552
Au 0.949 0.770 0.972
F 0.564 0.473 0.464
F 0.621 0.103 0.476
F 0.815 0.393 0.312
F 0.804 0.128 0.130
F 0.323 0.960 0.173
F 0.806 0.157 0.318
F 0.286 0.242 0.037
F 0.824 0.587 0.140
F 0.375 0.955 0.294
F 0.958 0.670 0.349
F 0.324 0.376 0.218
F 0.885 0.806 0.244
F 0.353 0.605 0.249
F 0.793 0.817 0.052
F 0.559 0.839 0.396
F 0.307 0.157 0.228
F 0.193 0.268 0.411
F 0.806 0.360 0.127
F 0.787 0.430 0.977
F 0.766 0.065 0.965
F 0.736 0.385 0.824
F 0.688 0.174 0.636
F 0.667 0.941 0.632
F 0.727 0.144 0.813
F 0.194 0.301 0.536
F 0.191 0.586 0.669
F 0.199 0.941 0.736
F 0.708 0.882 0.832
F 0.210 0.389 0.728
F 0.695 0.737 0.734
F 0.217 0.592 0.789
F 0.635 0.716 0.562
F 0.125 0.723 0.893
F 0.204 0.169 0.723
F 0.257 0.252 0.908
F 0.686 0.408 0.629
Rb has 7 or 8 F at 2.59–3.11 Å; K has 7 or 8 F at 2.51–2.89 Å; Ca has 6 to 9 F at 2.20–2.62 Å; Au has 2 F at 1.98–2.05 Å.
By those neighbours, the Rb polyhedra share corners, edges and faces with one another and form chains and sheets; the K polyhedra share faces with one another and form chains; the Ca polyhedra share corners, edges and faces with one another and form a three-dimensional network; no two Au share an anion. All the bonds between cations and anions together form a three-dimensional network.
Volume 16.07 Å³/atom. Energy +8.3 meV/atom above DFT's lowest, where the learned potential had +8.1 above its own lowest of these.
On the final k-mesh, 7×2×1, the largest force is 0.024 eV/Å.
The gap is 2.66 eV, and the smallest direct one 2.96 eV.
The valence top lies at k = (0.429, 0.500, 0.000) in the calculated cell's axes, and is, by the weights at the k-mesh's own edge, 76% Au d, 15% F p and 8% Au s. Its inverse masses along x, y and z are 0.37, 0.09 and 0.01 per electron mass.
The conduction bottom lies at k = (0.000, 0.000, 0.000) in the calculated cell's axes, and is, by the weights at the k-mesh's own edge, 48% Au d, 27% F p, 10% Au s and 5% F s. Its inverse masses along x, y and z are 0.40, 0.33 and 0.01 per electron mass.
The relaxation and the bands in r²SCAN+rVV10 took 13077 s on 16 CPU cores (AMD EPYC), not counting earlier runs of it.
In our DFT code, on that code's own k-mesh, r²SCAN without rVV10 gives a gap of 2.71 eV and the hybrid with 41.5% exact exchange 6.14 eV. That share is 1/ε∞, with ε∞ = 2.41 from r²SCAN's linear response for F1-1, since this one's own ε∞ wasn't calculated. Adding the shift gives 6.09 eV.

F4-1, one ordering of polymorph S578, has 60 atoms in the cell that was calculated.
Relaxed:
P-1; a 8.776, b 9.654, c 13.584, α 82.6, β 73.5, γ 64.2
K 2i 0.430 0.997 0.159
Rb 2i 0.679 0.499 0.165
Rb 2i 0.821 0.499 0.836
Rb 2i 0.927 0.998 0.164
Ca 2i 0.775 0.258 0.661
Ca 2i 0.131 0.246 0.000
Ca 2i 0.373 0.753 0.000
Ca 2i 0.016 0.749 0.663
Ca 2i 0.276 0.258 0.661
Ca 2i 0.518 0.749 0.662
Au 2i 0.249 0.000 0.500
Au 1h 0.500 0.500 0.500
Au 1g 0.000 0.500 0.500
F 2i 0.254 0.227 0.319
F 2i 0.024 0.238 0.684
F 2i 0.366 0.272 0.000
F 2i 0.473 0.769 0.315
F 2i 0.251 0.766 0.678
F 2i 0.128 0.503 0.701
F 2i 0.371 0.497 0.300
F 2i 0.120 0.996 0.397
F 2i 0.287 0.000 0.999
F 1e 0.500 0.500 0.000
F 2i 0.903 0.342 0.502
F 2i 0.427 0.785 0.830
F 2i 0.279 0.783 0.171
F 2i 0.077 0.211 0.170
F 2i 0.225 0.217 0.829
F 2i 0.882 0.240 0.000
F 2i 0.624 0.996 0.396
F 1c 0.000 0.500 0.000
F 2i 0.403 0.342 0.502
Rb has 10 or 11 F at 2.80–3.37 Å (uncounted ones from 3.37); K has 10 F at 2.78–3.15 Å; Ca has 6 F at 2.16–2.37 Å; Au has 2 F at 2.04–2.05 Å.
By those neighbours, the Rb polyhedra share corners, edges and faces with one another and form sheets; the K polyhedra share faces with one another and form isolated groups; the Ca polyhedra share corners with one another and form a three-dimensional network; no two Au share an anion. All the bonds between cations and anions together form a three-dimensional network.
Volume 16.55 Å³/atom. Energy +26.6 meV/atom above DFT's lowest, where the learned potential had +26.4 above its own lowest of these.
On the final k-mesh, 3×3×2, the largest force is 0.012 eV/Å.
The gap is 3.22 eV, and direct to within 0.005 eV.
The valence top lies at k = (0.000, 0.000, 0.500) in the calculated cell's axes, and is, by the weights at the k-mesh's own edge, 64% Au d, 24% F p and 11% Au s. Its inverse masses along x, y and z are 0.43, 0.17 and 0.00 per electron mass.
The conduction bottom lies at k = (0.000, 0.000, 0.000) in the calculated cell's axes, and is, by the weights at the k-mesh's own edge, 44% Au d, 24% F p, 16% Au s, 8% F s and 6% Ca s. Its inverse masses along x, y and z are 0.84, 0.72 and 0.17 per electron mass.
The relaxation and the bands in r²SCAN+rVV10 took 8514 s on 16 CPU cores (AMD EPYC).
In our DFT code, on that code's own k-mesh, r²SCAN without rVV10 gives a gap of 3.25 eV and the hybrid with 41.5% exact exchange 6.94 eV. That share is 1/ε∞, with ε∞ = 2.41 from r²SCAN's linear response for F1-1, since this one's own ε∞ wasn't calculated. Adding the shift gives 6.91 eV.

F4-171, an ordering of polymorph S578, has 60 atoms in the cell that was calculated.
Relaxed:
P1; a 8.745, b 9.711, c 13.651, α 82.0, β 71.7, γ 64.4
Rb 0.833 0.006 0.339
Rb 0.593 0.504 0.331
Rb 0.966 0.994 0.998
K 0.748 0.494 0.015
Rb 0.659 0.011 0.662
Rb 0.355 0.994 0.334
Rb 0.095 0.506 0.325
K 0.175 0.981 0.660
Ca 0.927 0.742 0.833
Ca 0.305 0.746 0.158
Ca 0.550 0.251 0.165
Ca 0.198 0.246 0.829
Ca 0.385 0.249 0.506
Ca 0.132 0.751 0.505
Ca 0.425 0.752 0.834
Ca 0.800 0.748 0.168
Ca 0.063 0.253 0.159
Ca 0.685 0.263 0.832
Ca 0.894 0.247 0.505
Ca 0.634 0.749 0.510
Au 0.413 0.503 0.661
Au 0.497 0.002 0.994
Au 0.919 0.496 0.665
Au 0.240 0.500 0.994
F 0.386 0.758 0.495
F 0.154 0.794 0.828
F 0.550 0.743 0.169
F 0.644 0.243 0.506
F 0.459 0.240 0.809
F 0.831 0.230 0.142
F 0.287 0.000 0.871
F 0.525 0.999 0.482
F 0.302 0.502 0.549
F 0.443 0.502 0.176
F 0.670 0.000 0.182
F 0.992 0.809 0.670
F 0.608 0.293 0.998
F 0.484 0.273 0.337
F 0.036 0.495 0.774
F 0.222 0.745 0.330
F 0.290 0.186 0.667
F 0.346 0.653 0.996
F 0.890 0.758 0.488
F 0.678 0.707 0.863
F 0.032 0.788 0.173
F 0.151 0.262 0.471
F 0.931 0.248 0.862
F 0.288 0.251 0.196
F 0.726 0.000 0.885
F 0.037 0.999 0.485
F 0.803 0.498 0.554
F 0.907 0.496 0.179
F 0.264 0.000 0.101
F 0.506 0.811 0.673
F 0.130 0.350 0.990
F 0.949 0.249 0.331
F 0.526 0.506 0.771
F 0.730 0.718 0.340
F 0.848 0.186 0.673
F 0.885 0.717 0.999
Rb has 9 to 11 F at 2.75–3.37 Å (uncounted ones from 3.37); K has 7 or 10 F at 2.61–3.25 Å (uncounted ones from 3.31); Ca has 6 F at 2.16–2.45 Å; Au has 2 F at 2.05–2.10 Å.
By those neighbours, the Rb polyhedra share corners and faces with one another and form a three-dimensional network; no two K share an anion; the Ca polyhedra share corners with one another and form a three-dimensional network; no two Au share an anion. All the bonds between cations and anions together form a three-dimensional network.
Volume 16.54 Å³/atom. Energy +37.1 meV/atom above DFT's lowest, where the learned potential had +36.5 above its own lowest of these.
On the final k-mesh, 3×3×2, the largest force is 0.027 eV/Å.
The gap is 3.12 eV, and the smallest direct one 3.14 eV.
The valence top lies at k = (0.333, 0.333, 0.000) in the calculated cell's axes, and is, by the weights at the k-mesh's own edge, 70% Au d, 22% F p and 8% Au s. Its inverse masses along x, y and z are 0.09, 0.18 and 0.01 per electron mass.
The conduction bottom lies at k = (0.000, 0.000, 0.000) in the calculated cell's axes, and is, by the weights at the k-mesh's own edge, 37% Au d, 22% F p, 20% Au s, 8% F s and 6% Ca s. Its inverse masses along x, y and z are 0.92, 0.77 and 0.54 per electron mass.
The relaxation and the bands in r²SCAN+rVV10 took 16881 s on 16 CPU cores (AMD EPYC), not counting earlier runs of it.
In our DFT code, on that code's own k-mesh, r²SCAN without rVV10 gives a gap of 3.15 eV and the hybrid with 41.5% exact exchange 6.95 eV. That share is 1/ε∞, with ε∞ = 2.41 from r²SCAN's linear response for F1-1, since this one's own ε∞ wasn't calculated. Adding the shift gives 6.93 eV.

F4-41, an ordering of polymorph S578, has 60 atoms in the cell that was calculated.
Relaxed:
P1; a 8.700, b 9.590, c 13.684, α 82.5, β 72.8, γ 65.3
Rb 0.831 0.007 0.331
Rb 0.579 0.500 0.335
K 0.969 0.000 0.006
Rb 0.416 0.494 0.667
Rb 0.731 0.502 0.008
K 0.351 0.000 0.335
Rb 0.097 0.499 0.331
Rb 0.504 0.010 0.003
Ca 0.947 0.757 0.829
Ca 0.287 0.752 0.163
Ca 0.537 0.253 0.167
Ca 0.199 0.239 0.834
Ca 0.377 0.244 0.504
Ca 0.144 0.755 0.498
Ca 0.448 0.754 0.834
Ca 0.791 0.746 0.167
Ca 0.042 0.254 0.165
Ca 0.702 0.253 0.832
Ca 0.886 0.240 0.503
Ca 0.643 0.755 0.507
Au 0.671 0.002 0.670
Au 0.923 0.496 0.665
Au 0.247 0.500 0.995
Au 0.158 0.000 0.667
F 0.411 0.712 0.514
F 0.222 0.723 0.815
F 0.541 0.765 0.141
F 0.613 0.283 0.506
F 0.447 0.258 0.815
F 0.810 0.234 0.143
F 0.287 0.998 0.887
F 0.518 0.997 0.473
F 0.251 0.500 0.512
F 0.423 0.503 0.180
F 0.665 0.999 0.170
F 0.062 0.839 0.664
F 0.598 0.260 0.999
F 0.478 0.254 0.336
F 0.062 0.497 0.764
F 0.253 0.754 0.329
F 0.253 0.163 0.670
F 0.342 0.667 0.997
F 0.908 0.746 0.475
F 0.682 0.749 0.869
F 0.022 0.762 0.191
F 0.141 0.254 0.471
F 0.931 0.256 0.873
F 0.289 0.225 0.193
F 0.821 0.003 0.859
F 0.037 0.001 0.463
F 0.782 0.496 0.567
F 0.882 0.498 0.172
F 0.170 0.003 0.131
F 0.574 0.839 0.674
F 0.150 0.334 0.994
F 0.924 0.273 0.334
F 0.599 0.505 0.800
F 0.705 0.728 0.339
F 0.769 0.164 0.666
F 0.896 0.747 0.997
Rb has 8 to 11 F at 2.76–3.37 Å (uncounted ones from 3.36); K has 8 or 9 F at 2.69–3.18 Å (uncounted ones from 3.27); Ca has 6 F at 2.16–2.46 Å; Au has 2 F at 2.05–2.09 Å.
By those neighbours, the Rb polyhedra share corners, edges and faces with one another and form a three-dimensional network; the K polyhedra share corners with one another and form isolated groups; the Ca polyhedra share corners with one another and form a three-dimensional network; no two Au share an anion. All the bonds between cations and anions together form a three-dimensional network.
Volume 16.51 Å³/atom. Energy +34.1 meV/atom above DFT's lowest, where the learned potential had +33.1 above its own lowest of these.
On the final k-mesh, 3×3×2, the largest force is 0.034 eV/Å.
The gap is 2.90 eV, and the smallest direct one 2.90 eV.
The valence top lies at k = (0.333, 0.333, 0.000) in the calculated cell's axes, and is, by the weights at the k-mesh's own edge, 69% Au d, 22% F p and 8% Au s. Its inverse masses along x, y and z are 0.03, 0.03 and 0.01 per electron mass.
The conduction bottom lies at k = (0.000, 0.000, 0.000) in the calculated cell's axes, and is, by the weights at the k-mesh's own edge, 40% Au d, 23% F p, 19% Au s, 8% F s and 6% Ca s. Its inverse masses along x, y and z are 0.95, 0.82 and 0.25 per electron mass.
The relaxation and the bands in r²SCAN+rVV10 took 17519 s on 16 CPU cores (AMD EPYC), not counting earlier runs of it.
In our DFT code, on that code's own k-mesh, r²SCAN without rVV10 gives a gap of 2.93 eV and the hybrid with 41.5% exact exchange 6.70 eV. That share is 1/ε∞, with ε∞ = 2.41 from r²SCAN's linear response for F1-1, since this one's own ε∞ wasn't calculated. Adding the shift gives 6.68 eV.

F4-7, an ordering of polymorph S578, has 60 atoms in the cell that was calculated.
Relaxed:
P1; a 8.778, b 9.677, c 13.554, α 82.6, β 73.5, γ 64.2
K 0.990 0.996 0.999
K 0.099 0.493 0.326
Rb 0.849 0.998 0.330
Rb 0.596 0.498 0.327
Rb 0.740 0.501 0.003
Rb 0.345 0.001 0.331
Rb 0.489 0.998 0.002
Rb 0.238 0.502 0.005
Ca 0.941 0.760 0.827
Ca 0.294 0.748 0.165
Ca 0.539 0.252 0.166
Ca 0.184 0.246 0.829
Ca 0.393 0.241 0.506
Ca 0.150 0.750 0.504
Ca 0.439 0.761 0.827
Ca 0.797 0.747 0.166
Ca 0.040 0.252 0.166
Ca 0.686 0.246 0.829
Ca 0.893 0.241 0.506
Ca 0.652 0.750 0.504
Au 0.415 0.499 0.669
Au 0.667 0.999 0.666
Au 0.913 0.500 0.669
Au 0.168 0.999 0.666
F 0.420 0.732 0.484
F 0.187 0.742 0.853
F 0.543 0.749 0.170
F 0.643 0.263 0.483
F 0.422 0.258 0.843
F 0.792 0.248 0.165
F 0.284 0.002 0.872
F 0.540 0.996 0.466
F 0.291 0.495 0.564
F 0.399 0.500 0.169
F 0.668 0.000 0.165
F 0.070 0.841 0.668
F 0.592 0.285 0.996
F 0.444 0.280 0.338
F 0.041 0.504 0.773
F 0.231 0.715 0.336
F 0.265 0.156 0.664
F 0.396 0.717 0.995
F 0.920 0.724 0.490
F 0.689 0.743 0.847
F 0.039 0.771 0.156
F 0.140 0.271 0.482
F 0.917 0.265 0.846
F 0.295 0.237 0.168
F 0.801 0.002 0.871
F 0.040 0.996 0.467
F 0.784 0.495 0.566
F 0.934 0.500 0.169
F 0.169 0.000 0.165
F 0.566 0.844 0.668
F 0.094 0.286 0.996
F 0.948 0.280 0.338
F 0.539 0.504 0.775
F 0.752 0.714 0.336
F 0.767 0.154 0.664
F 0.883 0.718 0.995
Rb has 10 to 12 F at 2.81–3.39 Å (uncounted ones from 3.40); K has 9 or 10 F at 2.69–3.26 Å (uncounted ones from 3.30); Ca has 6 F at 2.16–2.39 Å; Au has 2 F at 2.04–2.05 Å.
By those neighbours, the Rb polyhedra share corners, edges and faces with one another and form sheets; the K polyhedra share corners with one another and form isolated groups; the Ca polyhedra share corners with one another and form a three-dimensional network; no two Au share an anion. All the bonds between cations and anions together form a three-dimensional network.
Volume 16.57 Å³/atom. Energy +27.4 meV/atom above DFT's lowest, where the learned potential had +27.1 above its own lowest of these.
On the final k-mesh, 3×3×2, the largest force is 0.010 eV/Å.
The gap is 3.23 eV, and direct to within 0.005 eV.
The valence top lies at k = (0.000, 0.000, 0.500) in the calculated cell's axes, and is, by the weights at the k-mesh's own edge, 64% Au d, 24% F p and 11% Au s. Its inverse masses along x, y and z are 0.43, 0.19 and 0.01 per electron mass.
The conduction bottom lies at k = (0.000, 0.000, 0.000) in the calculated cell's axes, and is, by the weights at the k-mesh's own edge, 44% Au d, 24% F p, 16% Au s, 8% F s and 6% Ca s. Its inverse masses along x, y and z are 0.83, 0.72 and 0.17 per electron mass.
The relaxation and the bands in r²SCAN+rVV10 took 9624 s on 16 CPU cores (AMD EPYC).
In our DFT code, on that code's own k-mesh, r²SCAN without rVV10 gives a gap of 3.26 eV and the hybrid with 41.5% exact exchange 6.95 eV. That share is 1/ε∞, with ε∞ = 2.41 from r²SCAN's linear response for F1-1, since this one's own ε∞ wasn't calculated. Adding the shift gives 6.92 eV.

S1015, an ordered state, has 60 atoms in the cell that was calculated.
Relaxed:
P1; a 4.400, b 13.709, c 17.561, α 108.4, β 91.2, γ 91.1
K 0.972 0.999 0.746
K 0.974 0.994 0.253
Rb 0.968 0.004 0.999
Rb 0.942 0.672 0.914
Rb 0.948 0.664 0.166
Rb 0.972 0.993 0.496
Rb 0.945 0.669 0.420
Rb 0.943 0.678 0.670
Ca 0.461 0.834 0.333
Ca 0.434 0.496 0.749
Ca 0.502 0.169 0.665
Ca 0.459 0.835 0.084
Ca 0.419 0.500 0.990
Ca 0.466 0.166 0.902
Ca 0.456 0.835 0.832
Ca 0.452 0.498 0.261
Ca 0.494 0.165 0.176
Ca 0.459 0.836 0.584
Ca 0.412 0.496 0.501
Ca 0.482 0.169 0.413
Au 0.959 0.334 0.828
Au 0.460 0.334 0.083
Au 0.954 0.332 0.338
Au 0.962 0.329 0.582
F 0.961 0.836 0.331
F 0.454 0.003 0.893
F 0.456 0.812 0.952
F 0.953 0.510 0.252
F 0.463 0.664 0.276
F 0.430 0.539 0.879
F 0.002 0.151 0.657
F 0.605 0.334 0.751
F 0.483 0.119 0.772
F 0.959 0.835 0.086
F 0.484 0.003 0.597
F 0.461 0.862 0.216
F 0.920 0.506 0.004
F 0.436 0.665 0.058
F 0.437 0.486 0.122
F 0.313 0.332 0.904
F 0.965 0.152 0.909
F 0.482 0.182 0.043
F 0.956 0.835 0.830
F 0.466 0.003 0.401
F 0.457 0.809 0.452
F 0.933 0.517 0.744
F 0.448 0.665 0.767
F 0.432 0.537 0.391
F 0.994 0.160 0.163
F 0.599 0.333 0.261
F 0.483 0.116 0.282
F 0.959 0.837 0.586
F 0.479 0.003 0.103
F 0.461 0.866 0.715
F 0.912 0.513 0.514
F 0.431 0.665 0.565
F 0.602 0.226 0.553
F 0.981 0.145 0.413
F 0.308 0.331 0.415
F 0.324 0.432 0.609
Rb has 10 or 12 F at 2.79–3.40 Å (uncounted ones from 3.42); K has 8 F at 2.69–3.15 Å; Ca has 6 F at 2.17–2.42 Å; Au has 2 F at 1.98–2.05 Å.
By those neighbours, the Rb polyhedra share corners, edges and faces with one another and form sheets; the K polyhedra share edges with one another and form chains; the Ca polyhedra share corners with one another and form a three-dimensional network; no two Au share an anion. All the bonds between cations and anions together form a three-dimensional network.
Volume 16.74 Å³/atom. Energy +27.5 meV/atom above DFT's lowest, where the learned potential had +25.3 above its own lowest of these.
On the final k-mesh, 5×2×2, the largest force is 0.016 eV/Å.
The gap is 3.25 eV, and direct to within 0.005 eV.
The valence top lies at k = (0.000, 0.000, 0.500) in the calculated cell's axes, and is, by the weights at the k-mesh's own edge, 64% Au d, 24% F p and 11% Au s. Its inverse masses along x, y and z are 0.44, 0.01 and 0.01 per electron mass.
The conduction bottom lies at k = (0.000, 0.000, 0.000) in the calculated cell's axes, and is, by the weights at the k-mesh's own edge, 45% Au d, 25% F p, 15% Au s, 7% F s and 5% Ca s. Its inverse masses along x, y and z are 0.72, 0.21 and 0.45 per electron mass.
The relaxation and the bands in r²SCAN+rVV10 took 8945 s on 16 CPU cores (AMD EPYC).
In our DFT code, on that code's own k-mesh, r²SCAN without rVV10 gives a gap of 3.28 eV and the hybrid with 41.5% exact exchange 6.98 eV. That share is 1/ε∞, with ε∞ = 2.41 from r²SCAN's linear response for F1-1, since this one's own ε∞ wasn't calculated. Adding the shift gives 6.95 eV.

S106, an ordered state, has 60 atoms in the cell that was calculated.
Relaxed:
Cm; a 22.483, b 7.046, c 12.092, α 90.0, β 90.7, γ 90.0
K 4b 0.210 0.258 0.038
Rb 4b 0.045 0.758 0.010
Rb 4b 0.041 0.744 0.522
Rb 4b 0.455 0.246 0.755
Ca 4b 0.299 0.252 0.776
Ca 2a 0.372 0.500 0.026
Ca 2a 0.383 0.500 0.495
Ca 4b 0.293 0.250 0.276
Ca 2a 0.137 0.000 0.259
Ca 4b 0.462 0.247 0.257
Ca 2a 0.374 0.000 0.023
Ca 2a 0.360 0.000 0.519
Ca 2a 0.116 0.500 0.262
Au 2a 0.142 0.000 0.806
Au 2a 0.194 0.500 0.557
Au 2a 0.142 0.500 0.791
Au 2a 0.194 0.000 0.555
F 2a 0.124 0.000 0.449
F 2a 0.133 0.000 0.077
F 2a 0.469 0.500 0.374
F 2a 0.283 0.500 0.153
F 4b 0.311 0.244 0.961
F 2a 0.466 0.500 0.139
F 4b 0.190 0.271 0.265
F 2a 0.262 0.500 0.664
F 4b 0.430 0.250 0.965
F 2a 0.465 0.500 0.598
F 4b 0.384 0.224 0.387
F 2a 0.358 0.500 0.819
F 4b 0.354 0.270 0.616
F 2a 0.223 0.500 0.862
F 2a 0.053 0.000 0.796
F 4b 0.373 0.236 0.164
F 4b 0.065 0.777 0.248
F 2a 0.296 0.500 0.392
F 2a 0.126 0.500 0.448
F 2a 0.126 0.500 0.080
F 2a 0.003 0.500 0.354
F 2a 0.270 0.000 0.161
F 2a 0.474 0.000 0.136
F 2a 0.270 0.000 0.645
F 2a 0.453 0.000 0.582
F 2a 0.359 0.000 0.806
F 2a 0.229 0.000 0.843
F 2a 0.059 0.500 0.731
F 2a 0.281 0.000 0.393
Rb has 7 or 8 F at 2.60–3.11 Å; K has 7 F at 2.47–2.80 Å; Ca has 6 to 9 F at 2.20–2.66 Å; Au has 2 F at 1.99–2.02 Å.
By those neighbours, the Rb polyhedra share corners, edges and faces with one another and form chains; the K polyhedra share edges and faces with one another and form chains; the Ca polyhedra share corners, edges and faces with one another and form a three-dimensional network; no two Au share an anion. All the bonds between cations and anions together form a three-dimensional network.
Volume 15.96 Å³/atom. Energy +6.6 meV/atom above DFT's lowest, where the learned potential had +7.8 above its own lowest of these.
On the final k-mesh, 4×2×2, the largest force is 0.029 eV/Å.
The gap is 2.75 eV, and the smallest direct one 2.76 eV.
The valence top lies at k = (0.000, 0.000, 0.500) in the calculated cell's axes, and is, by the weights at the k-mesh's own edge, 74% Au d, 15% F p and 9% Au s. Its inverse masses along x, y and z are 0.01, 1.41 and 0.08 per electron mass.
The conduction bottom lies at k = (0.000, 0.000, 0.000) in the calculated cell's axes, and is, by the weights at the k-mesh's own edge, 49% Au d, 30% F p, 9% Au s and 5% F s. Its inverse masses along x, y and z are 0.27, 0.24 and 0.13 per electron mass.
The relaxation and the bands in r²SCAN+rVV10 took 8791 s on 16 CPU cores (AMD EPYC).
In our DFT code, on that code's own k-mesh, r²SCAN without rVV10 gives a gap of 2.77 eV and the hybrid with 41.5% exact exchange 6.10 eV. That share is 1/ε∞, with ε∞ = 2.41 from r²SCAN's linear response for F1-1, since this one's own ε∞ wasn't calculated. Adding the shift gives 6.08 eV.

S1829, an ordered state, has 30 atoms in the cell that was calculated.
Relaxed:
P1; a 7.082, b 9.452, c 9.526, α 117.0, β 103.3, γ 101.1
K 0.321 0.927 0.636
Rb 0.659 0.061 0.368
Rb 0.671 0.522 0.629
Rb 0.065 0.423 0.383
Ca 0.537 0.800 0.929
Ca 0.094 0.877 0.069
Ca 0.886 0.128 0.928
Ca 0.440 0.213 0.071
Ca 0.220 0.475 0.947
Ca 0.761 0.535 0.059
Au 0.822 0.825 0.496
Au 0.160 0.165 0.516
F 0.491 0.485 0.137
F 0.166 0.193 0.862
F 0.949 0.674 0.354
F 0.702 0.985 0.637
F 0.018 0.418 0.084
F 0.615 0.237 0.901
F 0.812 0.815 0.137
F 0.491 0.525 0.862
F 0.264 0.996 0.369
F 0.042 0.333 0.650
F 0.359 0.768 0.091
F 0.957 0.586 0.918
F 0.157 0.155 0.145
F 0.832 0.857 0.864
F 0.644 0.325 0.332
F 0.388 0.681 0.654
F 0.699 0.083 0.077
F 0.287 0.925 0.919
Rb has 5 or 7 F at 2.52–3.21 Å; K has 6 F at 2.53–2.89 Å; Ca has 7 F at 2.18–2.42 Å; Au has 2 F at 1.99–2.00 Å.
By those neighbours, the Rb polyhedra share corners and faces with one another and form chains; no two K share an anion; the Ca polyhedra share edges with one another and form sheets; no two Au share an anion. All the bonds between cations and anions together form a three-dimensional network.
Volume 17.31 Å³/atom. Energy +38.9 meV/atom above DFT's lowest, where the learned potential had +34.0 above its own lowest of these.
On the final k-mesh, 4×3×3, the largest force is 0.005 eV/Å.
The gap is 4.07 eV, and the smallest direct one 4.11 eV.
The valence top lies at V, and is, by the weights at the k-mesh's own edge, 68% Au d, 15% Au s and 14% F p. Its inverse masses along x, y and z are 0.01, 0.25 and 0.13 per electron mass.
The conduction bottom lies at Γ, and is, by the weights at the k-mesh's own edge, 40% Au d, 25% F p, 13% Au s, 7% F s and 5% Rb s. Its inverse masses along x, y and z are 0.90, 0.69 and 0.62 per electron mass.
The relaxation and the bands in r²SCAN+rVV10 took 4155 s on 16 CPU cores (AMD EPYC).
In our DFT code, on that code's own k-mesh, r²SCAN without rVV10 gives a gap of 4.12 eV and the hybrid with 41.5% exact exchange 7.69 eV. That share is 1/ε∞, with ε∞ = 2.41 from r²SCAN's linear response for F1-1, since this one's own ε∞ wasn't calculated. Adding the shift gives 7.65 eV.

S20, an ordered state, has 60 atoms in the cell that was calculated.
Its relaxation, from the learned potential's structure, with the volume in Å³/atom, the pressure in GPa, the largest force in eV/Å and the energy in meV/atom above the last step's:
16.267 -0.25 0.343 +0.83
15.943 +0.79 0.342 +0.89
16.096 -0.03 0.149 +0.14
16.076 +0.01 0.133 +0.19
16.099 +0.09 0.044 0.00
16.131 -0.14 0.032 +0.01
16.110 -0.04 0.011 0.00
Relaxed:
Pm; a 12.064, b 3.532, c 22.700, α 90.0, β 92.1, γ 90.0
K 1a 0.245 0.000 0.140
K 1a 0.214 0.000 0.805
Rb 1a 0.988 0.000 0.057
Rb 1a 0.989 0.000 0.400
Rb 1a 0.478 0.000 0.384
Rb 1a 0.474 0.000 0.556
Rb 1a 0.972 0.000 0.889
Rb 1a 0.468 0.000 0.892
Ca 1a 0.243 0.000 0.288
Ca 1b 0.990 0.500 0.225
Ca 1b 0.516 0.500 0.218
Ca 1a 0.748 0.000 0.143
Ca 1b 0.717 0.500 0.478
Ca 1a 0.741 0.000 0.311
Ca 1a 0.220 0.000 0.655
Ca 1b 0.959 0.500 0.730
Ca 1b 0.473 0.500 0.724
Ca 1a 0.726 0.000 0.644
Ca 1b 0.731 0.500 0.977
Ca 1a 0.712 0.000 0.810
Au 1b 0.220 0.500 0.498
Au 1b 0.462 0.500 0.053
Au 1b 0.000 0.500 0.553
Au 1b 0.236 0.500 0.978
F 1b 0.537 0.500 0.470
F 1b 0.903 0.500 0.478
F 1b 0.611 0.500 0.314
F 1b 0.865 0.500 0.133
F 1a 0.045 0.000 0.170
F 1b 0.853 0.500 0.329
F 1a 0.742 0.000 0.041
F 1b 0.399 0.500 0.134
F 1a 0.059 0.000 0.290
F 1b 0.329 0.500 0.332
F 1a 0.633 0.000 0.225
F 1b 0.198 0.500 0.228
F 1a 0.406 0.000 0.238
F 1b 0.174 0.500 0.059
F 1b 0.162 0.500 0.415
F 1a 0.852 0.000 0.231
F 1a 0.722 0.000 0.413
F 1b 0.631 0.500 0.138
F 1b 0.541 0.500 0.976
F 1b 0.911 0.500 0.974
F 1b 0.594 0.500 0.820
F 1b 0.844 0.500 0.643
F 1b 0.092 0.500 0.628
F 1b 0.828 0.500 0.826
F 1a 0.718 0.000 0.540
F 1a 0.407 0.000 0.663
F 1a 0.069 0.000 0.714
F 1b 0.061 0.500 0.815
F 1a 0.613 0.000 0.723
F 1b 0.264 0.500 0.714
F 1a 0.416 0.000 0.780
F 1b 0.287 0.500 0.581
F 1b 0.287 0.500 0.895
F 1a 0.837 0.000 0.734
F 1a 0.714 0.000 0.914
F 1b 0.607 0.500 0.627
Rb has 7 or 8 F at 2.59–3.19 Å (uncounted ones from 3.24); K has 8 F at 2.51–2.90 Å; Ca has 6 to 8 F at 2.18–2.59 Å; Au has 2 F at 1.98–2.03 Å.
By those neighbours, the Rb polyhedra share corners, edges and faces with one another and form chains; the K polyhedra share faces with one another and form chains; the Ca polyhedra share corners, edges and faces with one another and form a three-dimensional network; no two Au share an anion. All the bonds between cations and anions together form a three-dimensional network.

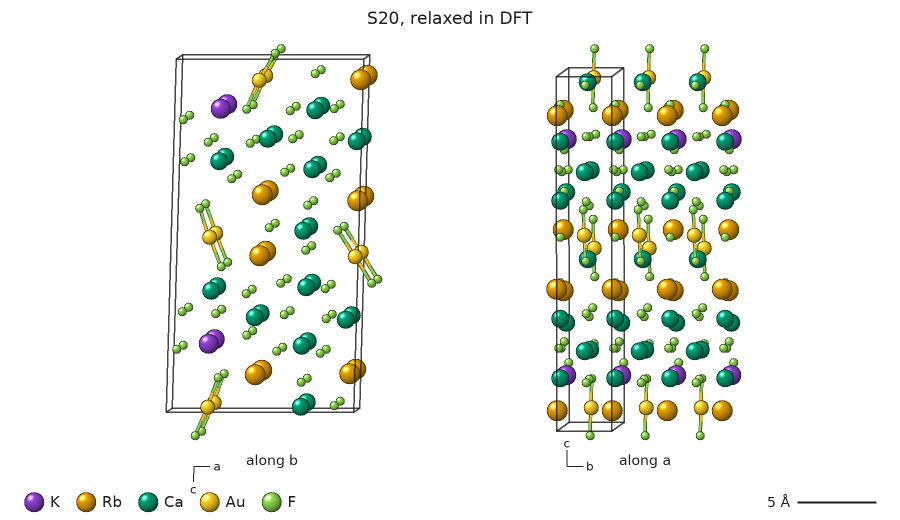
S20, relaxed in DFT, seen along b (left) and along a (right), with its conventional cell outlined. The bonds of Rb, K and Ca are left out.

Volume 16.11 Å³/atom. Energy +1.6 meV/atom above DFT's lowest, where the learned potential had +1.5 above its own lowest of these.
On the final k-mesh, 7×2×1, the largest force is 0.023 eV/Å.
The gap is 2.67 eV, and the smallest direct one 3.18 eV.
The valence top lies at k = (0.429, 0.500, 0.000) in the calculated cell's axes, and is, by the weights at the k-mesh's own edge, 73% Au d, 16% F p and 9% Au s. Its inverse masses along x, y and z are 0.03, 0.67 and 0.00 per electron mass.
The conduction bottom lies at k = (0.000, 0.000, 0.000) in the calculated cell's axes, and is, by the weights at the k-mesh's own edge, 48% Au d, 29% F p, 9% Au s and 5% F s. Its inverse masses along x, y and z are 0.12, 0.36 and 0.06 per electron mass.
The relaxation and the bands in r²SCAN+rVV10 took 17499 s on 16 CPU cores (AMD EPYC).
In our DFT code, on that code's own k-mesh, r²SCAN without rVV10 gives a gap of 2.74 eV and the hybrid with 41.5% exact exchange 6.14 eV. That share is 1/ε∞, with ε∞ = 2.41 from r²SCAN's linear response for F1-1, since this one's own ε∞ wasn't calculated. Adding the shift gives 6.08 eV.
The density of states per eV and atom, smeared by 0.1 eV, against the energy in eV from the valence top. An orbital's share counts only what lies in the atoms' spheres. Energies with no states are left out. Columns: total, F p, Ca d, Rb d, Au d.
-6.8: 0.15 0.09 0.00 0.00 0.03
-6.6: 0.28 0.16 0.00 0.00 0.06
-6.4: 0.21 0.12 0.00 0.00 0.05
-6.2: 0.01 0.01 0.00 0.00 0.00
-5.6: 0.01 0.00 0.00 0.00 0.00
-5.4: 0.15 0.09 0.00 0.00 0.02
-5.2: 0.45 0.29 0.00 0.00 0.05
-5.0: 0.56 0.37 0.01 0.00 0.05
-4.8: 0.78 0.51 0.01 0.00 0.08
-4.6: 0.90 0.63 0.01 0.00 0.04
-4.4: 0.71 0.50 0.01 0.00 0.02
-4.2: 1.08 0.77 0.02 0.00 0.02
-4.0: 1.26 0.92 0.02 0.00 0.01
-3.8: 1.49 1.10 0.03 0.00 0.01
-3.6: 1.44 1.07 0.02 0.00 0.01
-3.4: 1.20 0.90 0.02 0.00 0.02
-3.2: 1.57 1.18 0.02 0.00 0.03
-3.0: 1.60 1.21 0.02 0.00 0.04
-2.8: 1.53 1.11 0.01 0.00 0.09
-2.6: 1.25 0.75 0.01 0.00 0.24
-2.4: 1.00 0.63 0.01 0.00 0.17
-2.2: 0.74 0.48 0.00 0.00 0.12
-2.0: 0.49 0.29 0.00 0.00 0.11
-1.8: 0.43 0.15 0.00 0.00 0.21
-1.6: 0.65 0.14 0.00 0.00 0.44
-1.4: 0.64 0.14 0.00 0.00 0.45
-1.2: 0.27 0.06 0.00 0.00 0.20
-1.0: 0.05 0.01 0.00 0.00 0.04
-0.8: 0.12 0.01 0.00 0.00 0.08
-0.6: 0.09 0.01 0.00 0.00 0.05
-0.4: 0.08 0.01 0.00 0.00 0.05
-0.2: 0.07 0.01 0.00 0.00 0.04
0.0: 0.04 0.01 0.00 0.00 0.03
2.6: 0.03 0.01 0.00 0.00 0.01
2.8: 0.11 0.02 0.00 0.00 0.04
3.0: 0.09 0.02 0.00 0.00 0.03
3.2: 0.05 0.01 0.00 0.00 0.01
3.4: 0.15 0.02 0.00 0.00 0.03
3.6: 0.07 0.01 0.00 0.00 0.01
3.8: 0.06 0.01 0.00 0.00 0.01
4.0: 0.01 0.00 0.00 0.00 0.00
4.2: 0.01 0.00 0.00 0.00 0.00
4.4: 0.08 0.01 0.00 0.00 0.01
4.6: 0.14 0.01 0.00 0.00 0.01
4.8: 0.08 0.01 0.00 0.00 0.00
5.0: 0.03 0.00 0.00 0.00 0.00
5.4: 0.04 0.00 0.00 0.00 0.00
5.6: 0.09 0.01 0.00 0.00 0.00
5.8: 0.11 0.01 0.00 0.00 0.00
6.0: 0.09 0.01 0.01 0.00 0.00
6.2: 0.11 0.01 0.02 0.00 0.00
6.4: 0.26 0.02 0.08 0.00 0.00
6.6: 0.39 0.03 0.12 0.01 0.00
6.8: 0.45 0.03 0.18 0.01 0.00
7.0: 0.51 0.03 0.23 0.02 0.00
7.2: 0.67 0.04 0.30 0.03 0.00
7.4: 0.61 0.03 0.28 0.03 0.00
7.6: 0.77 0.04 0.39 0.03 0.00
7.8: 0.81 0.04 0.42 0.04 0.00
8.0: 0.94 0.04 0.49 0.05 0.00
8.2: 0.99 0.04 0.52 0.05 0.00
8.4: 0.94 0.04 0.49 0.06 0.00
8.6: 0.82 0.03 0.42 0.05 0.00

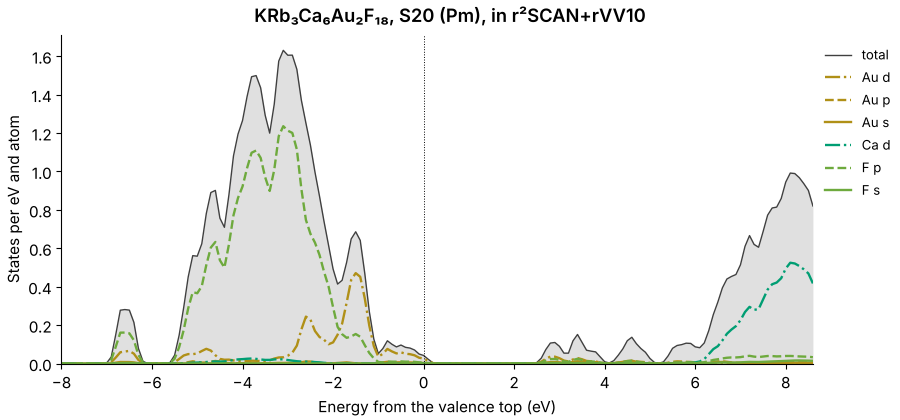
Density of states of S20, smeared by 0.1 eV. The gap on the k-mesh is 2.67 eV. The valence top has most weight on Au d, and the conduction bottom on Au d. No bands along a path were calculated for this cell of 60 atoms.

S23, an ordered state, has 60 atoms in the cell that was calculated.
Its relaxation, from the learned potential's structure, with the volume in Å³/atom, the pressure in GPa, the largest force in eV/Å and the energy in meV/atom above the last step's:
16.271 -0.22 0.323 +0.85
15.948 +0.75 0.325 +0.70
16.088 -0.07 0.056 +0.03
16.075 -0.01 0.037 0.00
Relaxed:
Pm; a 12.170, b 3.525, c 22.485, α 90.0, β 90.4, γ 90.0
K 1a 0.253 0.000 0.147
K 1a 0.487 0.000 0.381
Rb 1a 0.001 0.000 0.057
Rb 1a 0.980 0.000 0.398
Rb 1a 0.461 0.000 0.552
Rb 1a 0.204 0.000 0.635
Rb 1a 0.982 0.000 0.886
Rb 1a 0.479 0.000 0.899
Ca 1a 0.244 0.000 0.299
Ca 1b 0.996 0.500 0.227
Ca 1b 0.516 0.500 0.223
Ca 1a 0.754 0.000 0.145
Ca 1b 0.706 0.500 0.476
Ca 1a 0.741 0.000 0.311
Ca 1a 0.216 0.000 0.792
Ca 1b 0.938 0.500 0.722
Ca 1b 0.464 0.500 0.725
Ca 1a 0.700 0.000 0.644
Ca 1b 0.747 0.500 0.979
Ca 1a 0.717 0.000 0.811
Au 1b 0.216 0.500 0.465
Au 1b 0.474 0.500 0.056
Au 1b 0.971 0.500 0.554
Au 1b 0.251 0.500 0.981
F 1b 0.528 0.500 0.465
F 1b 0.892 0.500 0.475
F 1b 0.612 0.500 0.317
F 1b 0.872 0.500 0.133
F 1a 0.052 0.000 0.171
F 1b 0.851 0.500 0.330
F 1a 0.755 0.000 0.042
F 1b 0.406 0.500 0.137
F 1a 0.058 0.000 0.290
F 1b 0.350 0.500 0.336
F 1a 0.634 0.000 0.227
F 1b 0.204 0.500 0.237
F 1a 0.406 0.000 0.242
F 1b 0.186 0.500 0.062
F 1b 0.154 0.500 0.382
F 1a 0.856 0.000 0.231
F 1a 0.717 0.000 0.412
F 1b 0.638 0.500 0.141
F 1b 0.560 0.500 0.979
F 1b 0.925 0.500 0.972
F 1b 0.606 0.500 0.828
F 1b 0.815 0.500 0.640
F 1b 0.038 0.500 0.635
F 1b 0.846 0.500 0.817
F 1a 0.699 0.000 0.540
F 1a 0.410 0.000 0.668
F 1a 0.050 0.000 0.739
F 1b 0.122 0.500 0.831
F 1a 0.603 0.000 0.730
F 1b 0.258 0.500 0.731
F 1a 0.401 0.000 0.789
F 1b 0.280 0.500 0.546
F 1b 0.307 0.500 0.898
F 1a 0.821 0.000 0.727
F 1a 0.736 0.000 0.914
F 1b 0.584 0.500 0.631
Rb has 7 or 8 F at 2.61–3.15 Å (uncounted ones from 3.23); K has 7 or 8 F at 2.50–2.88 Å; Ca has 6 to 8 F at 2.18–2.59 Å; Au has 2 F at 1.99–2.02 Å.
By those neighbours, the Rb polyhedra share corners, edges and faces with one another and form chains; the K polyhedra share faces with one another and form chains; the Ca polyhedra share corners, edges and faces with one another and form a three-dimensional network; no two Au share an anion. All the bonds between cations and anions together form a three-dimensional network.

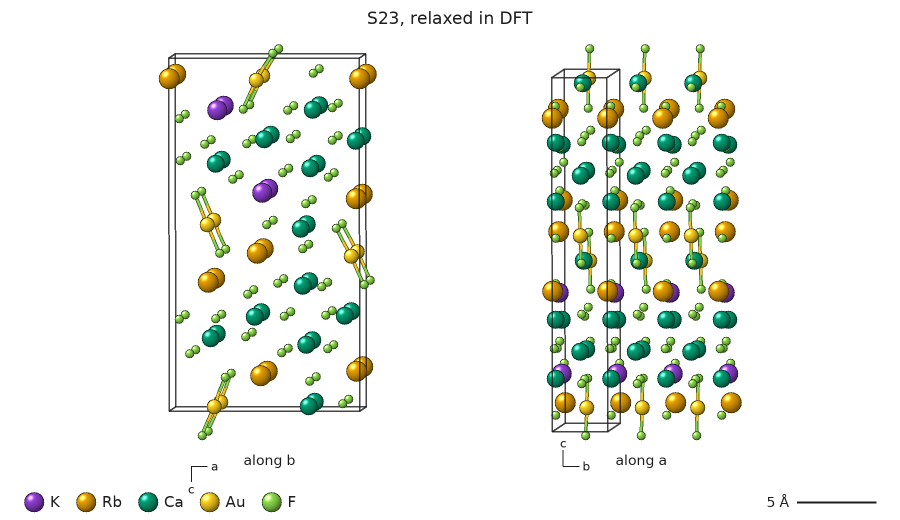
S23, relaxed in DFT, seen along b (left) and along a (right), with its conventional cell outlined. The bonds of Rb, K and Ca are left out.

Volume 16.07 Å³/atom. Energy +2.0 meV/atom above DFT's lowest, where the learned potential had +1.6 above its own lowest of these.
On the final k-mesh, 7×2×1, the largest force is 0.049 eV/Å.
The gap is 2.78 eV, and the smallest direct one 3.33 eV.
The valence top lies at k = (0.429, 0.500, 0.000) in the calculated cell's axes, and is, by the weights at the k-mesh's own edge, 74% Au d, 16% F p and 9% Au s. Its inverse masses along x, y and z are 0.03, 0.79 and 0.00 per electron mass.
The conduction bottom lies at k = (0.000, 0.000, 0.000) in the calculated cell's axes, and is, by the weights at the k-mesh's own edge, 49% Au d, 29% F p, 9% Au s, 5% F s and 4% Rb s. Its inverse masses along x, y and z are 0.14, 0.39 and 0.10 per electron mass.
The relaxation and the bands in r²SCAN+rVV10 took 10363 s on 16 CPU cores (AMD EPYC).
In our DFT code, on that code's own k-mesh, r²SCAN without rVV10 gives a gap of 2.86 eV and the hybrid with 41.5% exact exchange 6.21 eV. That share is 1/ε∞, with ε∞ = 2.41 from r²SCAN's linear response for F1-1, since this one's own ε∞ wasn't calculated. Adding the shift gives 6.13 eV.
The density of states per eV and atom, smeared by 0.1 eV, against the energy in eV from the valence top. An orbital's share counts only what lies in the atoms' spheres. Energies with no states are left out. Columns: total, F p, Ca d, Rb d, Au d.
-7.0: 0.01 0.00 0.00 0.00 0.00
-6.8: 0.13 0.08 0.00 0.00 0.03
-6.6: 0.23 0.13 0.00 0.00 0.05
-6.4: 0.15 0.09 0.00 0.00 0.03
-6.2: 0.13 0.07 0.00 0.00 0.03
-6.0: 0.01 0.01 0.00 0.00 0.00
-5.4: 0.03 0.02 0.00 0.00 0.00
-5.2: 0.30 0.19 0.00 0.00 0.04
-5.0: 0.58 0.37 0.00 0.00 0.07
-4.8: 0.79 0.52 0.01 0.00 0.07
-4.6: 1.09 0.74 0.02 0.00 0.06
-4.4: 0.97 0.68 0.02 0.00 0.04
-4.2: 0.91 0.66 0.02 0.00 0.01
-4.0: 1.18 0.85 0.02 0.00 0.01
-3.8: 1.42 1.04 0.02 0.00 0.01
-3.6: 1.61 1.21 0.03 0.00 0.01
-3.4: 1.36 1.03 0.02 0.00 0.01
-3.2: 1.20 0.91 0.02 0.00 0.01
-3.0: 1.62 1.24 0.02 0.00 0.03
-2.8: 1.62 1.24 0.02 0.00 0.04
-2.6: 1.27 0.92 0.01 0.00 0.09
-2.4: 1.05 0.62 0.01 0.00 0.22
-2.2: 0.69 0.33 0.00 0.00 0.23
-2.0: 0.59 0.28 0.00 0.00 0.21
-1.8: 0.32 0.10 0.00 0.00 0.17
-1.6: 0.42 0.07 0.00 0.00 0.30
-1.4: 0.74 0.16 0.00 0.00 0.51
-1.2: 0.41 0.09 0.00 0.00 0.29
-1.0: 0.14 0.03 0.00 0.00 0.09
-0.8: 0.09 0.01 0.00 0.00 0.05
-0.6: 0.11 0.01 0.00 0.00 0.07
-0.4: 0.09 0.01 0.00 0.00 0.05
-0.2: 0.04 0.01 0.00 0.00 0.02
0.0: 0.04 0.01 0.00 0.00 0.02
0.2: 0.01 0.00 0.00 0.00 0.00
2.6: 0.01 0.00 0.00 0.00 0.00
2.8: 0.08 0.02 0.00 0.00 0.03
3.0: 0.10 0.02 0.00 0.00 0.03
3.2: 0.06 0.01 0.00 0.00 0.02
3.4: 0.11 0.02 0.00 0.00 0.02
3.6: 0.14 0.02 0.00 0.00 0.03
3.8: 0.06 0.01 0.00 0.00 0.01
4.0: 0.03 0.00 0.00 0.00 0.00
4.2: 0.03 0.00 0.00 0.00 0.00
4.4: 0.05 0.00 0.00 0.00 0.00
4.6: 0.09 0.01 0.00 0.00 0.01
4.8: 0.12 0.01 0.00 0.00 0.01
5.0: 0.04 0.00 0.00 0.00 0.00
5.4: 0.03 0.00 0.00 0.00 0.00
5.6: 0.09 0.01 0.00 0.00 0.00
5.8: 0.08 0.01 0.00 0.00 0.00
6.0: 0.09 0.01 0.01 0.00 0.00
6.2: 0.09 0.01 0.01 0.00 0.00
6.4: 0.21 0.02 0.06 0.00 0.00
6.6: 0.39 0.03 0.13 0.01 0.00
6.8: 0.48 0.03 0.18 0.01 0.00
7.0: 0.55 0.03 0.24 0.02 0.00
7.2: 0.61 0.04 0.28 0.02 0.00
7.4: 0.65 0.04 0.29 0.02 0.00
7.6: 0.73 0.04 0.35 0.03 0.00
7.8: 0.85 0.04 0.43 0.04 0.00
8.0: 0.98 0.04 0.54 0.04 0.00
8.2: 0.97 0.04 0.53 0.05 0.00
8.4: 0.96 0.04 0.51 0.05 0.00
8.6: 0.82 0.03 0.41 0.06 0.00

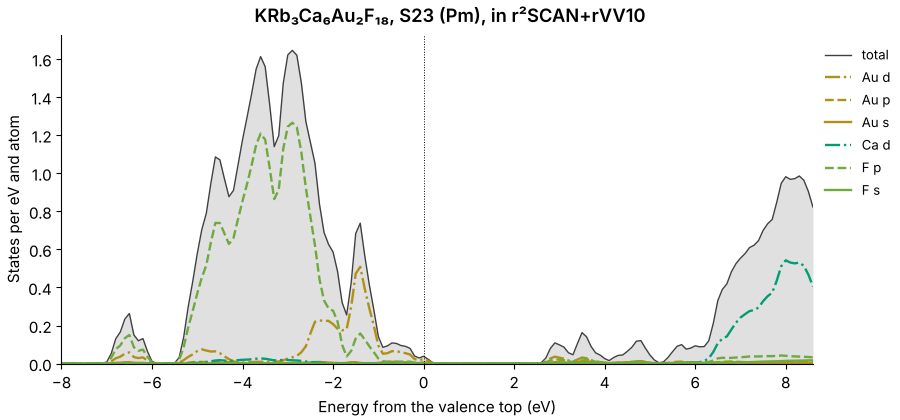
Density of states of S23, smeared by 0.1 eV. The gap on the k-mesh is 2.78 eV. The valence top has most weight on Au d, and the conduction bottom on Au d. No bands along a path were calculated for this cell of 60 atoms.

S5, an ordered state, has 60 atoms in the cell that was calculated.
Its relaxation, from the learned potential's structure, with the volume in Å³/atom, the pressure in GPa, the largest force in eV/Å and the energy in meV/atom above the last step's:
16.347 -0.27 0.336 +0.85
16.022 +0.84 0.343 +1.03
16.210 -0.01 0.054 +0.03
16.209 +0.01 0.018 0.00
Relaxed:
Pm; a 12.163, b 3.547, c 22.552, α 90.0, β 91.5, γ 90.0
K 1b 0.500 0.500 0.438
K 1b 0.520 0.500 0.109
Rb 1b 0.026 0.500 0.941
Rb 1b 0.764 0.500 0.862
Rb 1b 0.031 0.500 0.602
Rb 1b 0.015 0.500 0.432
Rb 1b 0.033 0.500 0.108
Rb 1b 0.778 0.500 0.191
Ca 1b 0.766 0.500 0.708
Ca 1a 0.025 0.000 0.772
Ca 1a 0.496 0.000 0.778
Ca 1b 0.264 0.500 0.855
Ca 1a 0.273 0.000 0.523
Ca 1b 0.278 0.500 0.688
Ca 1b 0.770 0.500 0.347
Ca 1a 0.043 0.000 0.268
Ca 1a 0.523 0.000 0.275
Ca 1b 0.271 0.500 0.355
Ca 1a 0.277 0.000 0.021
Ca 1b 0.288 0.500 0.189
Au 1b 0.749 0.500 0.528
Au 1a 0.539 0.000 0.950
Au 1a 0.570 0.000 0.591
Au 1a 0.759 0.000 0.025
F 1a 0.462 0.000 0.520
F 1a 0.093 0.000 0.516
F 1a 0.397 0.000 0.686
F 1a 0.147 0.000 0.866
F 1b 0.969 0.500 0.828
F 1a 0.160 0.000 0.671
F 1b 0.268 0.500 0.959
F 1a 0.599 0.000 0.868
F 1b 0.954 0.500 0.710
F 1a 0.662 0.000 0.667
F 1b 0.381 0.500 0.775
F 1a 0.811 0.000 0.765
F 1b 0.610 0.500 0.764
F 1a 0.844 0.000 0.951
F 1b 0.811 0.500 0.611
F 1b 0.162 0.500 0.768
F 1b 0.273 0.500 0.585
F 1a 0.378 0.000 0.861
F 1a 0.464 0.000 0.029
F 1a 0.098 0.000 0.026
F 1a 0.402 0.000 0.177
F 1a 0.147 0.000 0.361
F 1a 0.861 0.000 0.388
F 1a 0.170 0.000 0.178
F 1b 0.274 0.500 0.458
F 1b 0.582 0.500 0.338
F 1b 0.940 0.500 0.296
F 1a 0.943 0.000 0.185
F 1b 0.382 0.500 0.276
F 1a 0.725 0.000 0.285
F 1b 0.572 0.500 0.217
F 1b 0.704 0.500 0.443
F 1a 0.683 0.000 0.103
F 1b 0.163 0.500 0.268
F 1b 0.287 0.500 0.086
F 1a 0.385 0.000 0.372
Rb has 7 or 8 F at 2.60–3.20 Å; K has 7 or 8 F at 2.48–2.88 Å; Ca has 6 to 8 F at 2.18–2.61 Å; Au has 2 F at 1.99–2.05 Å.
By those neighbours, the Rb polyhedra share corners, edges and faces with one another and form chains; the K polyhedra share edges and faces with one another and form chains; the Ca polyhedra share corners, edges and faces with one another and form a three-dimensional network; no two Au share an anion. All the bonds between cations and anions together form a three-dimensional network.

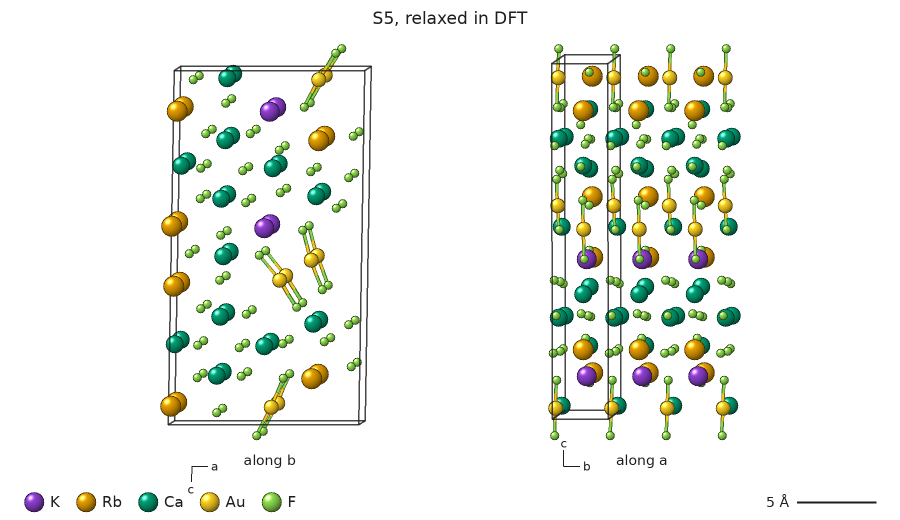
S5, relaxed in DFT, seen along b (left) and along a (right), with its conventional cell outlined. The bonds of Rb, K and Ca are left out.

Volume 16.21 Å³/atom. Energy +1.6 meV/atom above DFT's lowest, where the learned potential had +0.4 above its own lowest of these.
On the final k-mesh, 7×2×1, the largest force is 0.019 eV/Å.
The gap is 2.77 eV, and the smallest direct one 3.19 eV.
The valence top lies at k = (0.429, 0.500, 0.000) in the calculated cell's axes, and is, by the weights at the k-mesh's own edge, 78% Au d, 12% F p and 8% Au s. Its inverse masses along x, y and z are 0.00, 1.34 and 0.00 per electron mass.
The conduction bottom lies at k = (0.000, 0.000, 0.000) in the calculated cell's axes, and is, by the weights at the k-mesh's own edge, 48% Au d, 28% F p, 10% Au s and 5% F s. Its inverse masses along x, y and z are 0.13, 0.38 and 0.16 per electron mass.
The relaxation and the bands in r²SCAN+rVV10 took 10232 s on 16 CPU cores (AMD EPYC).
In our DFT code, on that code's own k-mesh, r²SCAN without rVV10 gives a gap of 2.79 eV and the hybrid with 41.5% exact exchange 6.23 eV. That share is 1/ε∞, with ε∞ = 2.41 from r²SCAN's linear response for F1-1, since this one's own ε∞ wasn't calculated. Adding the shift gives 6.21 eV.
The density of states per eV and atom, smeared by 0.1 eV, against the energy in eV from the valence top. An orbital's share counts only what lies in the atoms' spheres. Energies with no states are left out. Columns: total, F p, Ca d, Rb d, Au d.
-6.8: 0.01 0.00 0.00 0.00 0.00
-6.6: 0.25 0.14 0.00 0.00 0.05
-6.4: 0.39 0.22 0.00 0.00 0.09
-6.2: 0.03 0.01 0.00 0.00 0.01
-5.2: 0.18 0.11 0.00 0.00 0.03
-5.0: 0.61 0.39 0.00 0.00 0.07
-4.8: 0.75 0.50 0.01 0.00 0.06
-4.6: 1.01 0.69 0.01 0.00 0.07
-4.4: 0.95 0.66 0.02 0.00 0.04
-4.2: 1.03 0.74 0.02 0.00 0.02
-4.0: 1.12 0.82 0.02 0.00 0.01
-3.8: 1.31 0.97 0.02 0.00 0.01
-3.6: 1.49 1.11 0.02 0.00 0.01
-3.4: 1.34 1.01 0.02 0.00 0.01
-3.2: 1.46 1.11 0.02 0.00 0.02
-3.0: 1.46 1.10 0.02 0.00 0.03
-2.8: 1.52 1.12 0.02 0.00 0.07
-2.6: 1.56 1.05 0.01 0.00 0.18
-2.4: 1.25 0.80 0.01 0.00 0.20
-2.2: 0.66 0.40 0.00 0.00 0.14
-2.0: 0.41 0.25 0.00 0.00 0.09
-1.8: 0.36 0.14 0.00 0.00 0.16
-1.6: 0.38 0.07 0.00 0.00 0.26
-1.4: 0.62 0.12 0.00 0.00 0.45
-1.2: 0.52 0.09 0.00 0.00 0.39
-1.0: 0.25 0.05 0.00 0.00 0.18
-0.8: 0.07 0.01 0.00 0.00 0.04
-0.6: 0.09 0.01 0.00 0.00 0.06
-0.4: 0.13 0.01 0.00 0.00 0.08
-0.2: 0.08 0.01 0.00 0.00 0.05
0.0: 0.07 0.01 0.00 0.00 0.05
0.2: 0.01 0.00 0.00 0.00 0.00
2.6: 0.01 0.00 0.00 0.00 0.00
2.8: 0.09 0.02 0.00 0.00 0.03
3.0: 0.10 0.02 0.00 0.00 0.03
3.2: 0.05 0.01 0.00 0.00 0.01
3.4: 0.11 0.02 0.00 0.00 0.02
3.6: 0.08 0.01 0.00 0.00 0.02
3.8: 0.08 0.01 0.00 0.00 0.01
4.0: 0.02 0.00 0.00 0.00 0.00
4.2: 0.04 0.01 0.00 0.00 0.01
4.4: 0.05 0.01 0.00 0.00 0.00
4.6: 0.10 0.01 0.00 0.00 0.01
4.8: 0.08 0.01 0.00 0.00 0.00
5.0: 0.07 0.01 0.00 0.00 0.01
5.2: 0.03 0.00 0.00 0.00 0.00
5.4: 0.04 0.00 0.00 0.00 0.00
5.6: 0.04 0.00 0.00 0.00 0.00
5.8: 0.09 0.01 0.00 0.00 0.00
6.0: 0.09 0.01 0.01 0.00 0.00
6.2: 0.16 0.01 0.03 0.00 0.00
6.4: 0.21 0.02 0.05 0.01 0.00
6.6: 0.25 0.02 0.07 0.01 0.00
6.8: 0.49 0.04 0.17 0.01 0.00
7.0: 0.61 0.04 0.25 0.02 0.00
7.2: 0.62 0.04 0.28 0.02 0.00
7.4: 0.62 0.03 0.28 0.03 0.00
7.6: 0.69 0.04 0.33 0.03 0.00
7.8: 0.78 0.04 0.38 0.04 0.00
8.0: 0.85 0.04 0.43 0.04 0.00
8.2: 0.95 0.04 0.49 0.06 0.00
8.4: 1.05 0.04 0.55 0.06 0.00
8.6: 0.86 0.03 0.45 0.05 0.00
8.8: 0.63 0.03 0.31 0.04 0.00

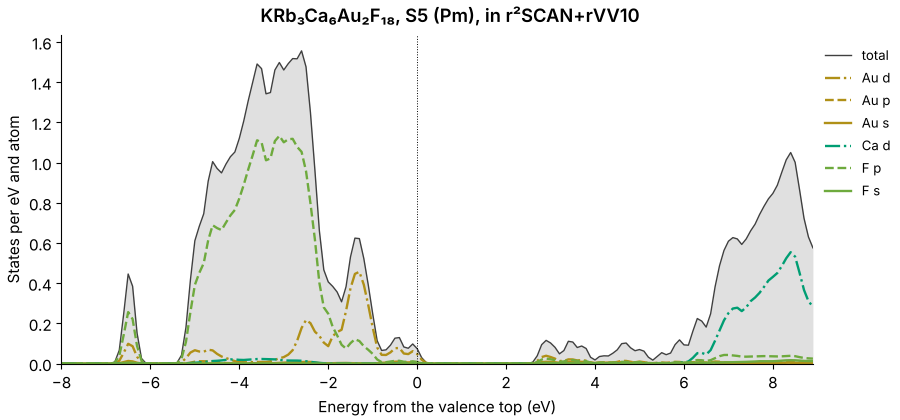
Density of states of S5, smeared by 0.1 eV. The gap on the k-mesh is 2.77 eV. The valence top has most weight on Au d, and the conduction bottom on Au d. No bands along a path were calculated for this cell of 60 atoms.

S569, an ordered state of polymorph S578, has 60 atoms in the cell that was calculated.
Relaxed:
P1; a 8.637, b 8.822, c 14.209, α 73.5, β 72.3, γ 88.7
K 0.003 0.007 0.501
K 0.174 0.659 0.159
Rb 0.659 0.154 0.177
Rb 0.165 0.155 0.167
Rb 0.007 0.512 0.490
Rb 0.497 0.007 0.505
Rb 0.500 0.509 0.501
Rb 0.661 0.655 0.174
Ca 0.003 0.476 0.998
Ca 0.002 0.976 0.998
Ca 0.493 0.987 0.996
Ca 0.170 0.177 0.673
Ca 0.330 0.832 0.335
Ca 0.330 0.332 0.335
Ca 0.836 0.332 0.335
Ca 0.493 0.487 0.997
Ca 0.666 0.188 0.671
Ca 0.666 0.688 0.672
Ca 0.170 0.676 0.673
Ca 0.835 0.832 0.335
Au 0.832 0.330 0.837
Au 0.832 0.828 0.837
Au 0.333 0.332 0.834
Au 0.333 0.832 0.834
F 0.490 0.656 0.836
F 0.176 0.008 0.833
F 0.436 0.700 0.634
F 0.228 0.957 0.038
F 0.776 0.460 0.940
F 0.176 0.508 0.832
F 0.490 0.156 0.836
F 0.888 0.200 0.734
F 0.164 0.438 0.648
F 0.500 0.227 0.018
F 0.691 0.448 0.652
F 0.982 0.218 0.013
F 0.868 0.906 0.165
F 0.462 0.412 0.165
F 0.775 0.958 0.940
F 0.571 0.303 0.360
F 0.100 0.817 0.300
F 0.462 0.915 0.164
F 0.869 0.401 0.165
F 0.228 0.467 0.038
F 0.495 0.726 0.021
F 0.809 0.579 0.341
F 0.982 0.717 0.017
F 0.349 0.579 0.340
F 0.198 0.245 0.505
F 0.803 0.768 0.505
F 0.099 0.377 0.301
F 0.887 0.697 0.735
F 0.437 0.202 0.634
F 0.805 0.252 0.505
F 0.197 0.758 0.505
F 0.570 0.838 0.360
F 0.860 0.081 0.336
F 0.157 0.937 0.652
F 0.305 0.082 0.336
F 0.692 0.945 0.657
Rb has 8 to 10 F at 2.76–3.38 Å (uncounted ones from 3.34); K has 6 or 8 F at 2.66–2.91 Å; Ca has 6 F at 2.18–2.36 Å; Au has 2 F at 2.04–2.05 Å.
By those neighbours, the Rb polyhedra share corners, edges and faces with one another and form sheets; no two K share an anion; the Ca polyhedra share corners with one another and form a three-dimensional network; no two Au share an anion. All the bonds between cations and anions together form a three-dimensional network.
Volume 16.45 Å³/atom. Energy +21.5 meV/atom above DFT's lowest, where the learned potential had +20.1 above its own lowest of these.
On the final k-mesh, 3×3×2, the largest force is 0.010 eV/Å.
The gap is 3.23 eV, and direct to within rounding.
The valence top lies at k = (0.000, 0.000, 0.500) in the calculated cell's axes, and is, by the weights at the k-mesh's own edge, 65% Au d, 24% F p and 11% Au s. Its inverse masses along x, y and z are 0.24, 0.48 and 0.00 per electron mass.
The conduction bottom lies at k = (0.000, 0.000, 0.000) in the calculated cell's axes, and is, by the weights at the k-mesh's own edge, 44% Au d, 24% F p, 16% Au s, 8% F s and 6% Ca s. Its inverse masses along x, y and z are 0.71, 0.85 and 0.16 per electron mass.
The relaxation and the bands in r²SCAN+rVV10 took 12091 s on 16 CPU cores (AMD EPYC).
In our DFT code, on that code's own k-mesh, r²SCAN without rVV10 gives a gap of 3.26 eV and the hybrid with 41.5% exact exchange 6.96 eV. That share is 1/ε∞, with ε∞ = 2.41 from r²SCAN's linear response for F1-1, since this one's own ε∞ wasn't calculated. Adding the shift gives 6.93 eV.

S578, an ordered state, has 60 atoms in the cell that was calculated.
Relaxed:
P1; a 8.642, b 8.824, c 13.633, α 91.6, β 108.0, γ 91.2
K 0.823 0.989 0.660
K 0.338 0.993 0.669
Rb 0.997 0.507 0.995
Rb 0.503 0.510 0.005
Rb 0.993 0.007 0.988
Rb 0.833 0.490 0.665
Rb 0.500 0.010 0.998
Rb 0.341 0.493 0.675
Ca 0.167 0.751 0.831
Ca 0.998 0.727 0.497
Ca 0.830 0.764 0.172
Ca 0.666 0.751 0.831
Ca 0.505 0.737 0.495
Ca 0.336 0.775 0.170
Ca 0.167 0.249 0.831
Ca 0.999 0.225 0.497
Ca 0.829 0.262 0.172
Ca 0.666 0.249 0.831
Ca 0.506 0.235 0.495
Ca 0.336 0.274 0.170
Au 0.667 0.000 0.334
Au 0.167 0.499 0.333
Au 0.667 0.500 0.334
Au 0.167 0.999 0.333
F 0.191 0.001 0.833
F 0.205 0.762 0.002
F 0.902 0.773 0.801
F 0.025 0.976 0.514
F 0.141 0.742 0.662
F 0.772 0.740 0.538
F 0.836 0.513 0.151
F 0.824 0.676 0.332
F 0.565 0.772 0.134
F 0.645 0.000 0.831
F 0.795 0.754 0.003
F 0.431 0.734 0.861
F 0.497 0.986 0.519
F 0.531 0.750 0.662
F 0.223 0.679 0.437
F 0.315 0.525 0.156
F 0.509 0.826 0.336
F 0.112 0.816 0.231
F 0.144 0.499 0.827
F 0.205 0.265 0.002
F 0.902 0.223 0.801
F 0.017 0.476 0.515
F 0.141 0.232 0.662
F 0.772 0.224 0.538
F 0.840 0.013 0.149
F 0.825 0.175 0.332
F 0.565 0.265 0.134
F 0.685 0.500 0.828
F 0.795 0.254 0.002
F 0.432 0.270 0.861
F 0.504 0.486 0.519
F 0.530 0.241 0.662
F 0.222 0.182 0.435
F 0.308 0.024 0.153
F 0.511 0.325 0.336
F 0.111 0.318 0.229
Rb has 8 or 10 F at 2.77–3.34 Å (uncounted ones from 3.37); K has 7 or 8 F at 2.65–3.17 Å (uncounted ones from 3.26); Ca has 6 F at 2.18–2.37 Å; Au has 2 F at 2.04–2.05 Å.
By those neighbours, the Rb polyhedra share corners, edges and faces with one another and form sheets; the K polyhedra share corners and edges with one another and form chains; the Ca polyhedra share corners with one another and form a three-dimensional network; no two Au share an anion. All the bonds between cations and anions together form a three-dimensional network.
Volume 16.46 Å³/atom. Energy +21.7 meV/atom above DFT's lowest, where the learned potential had +20.3 above its own lowest of these.
On the final k-mesh, 3×3×2, the largest force is 0.011 eV/Å.
The gap is 3.22 eV, and direct.
The valence top lies at k = (0.000, 0.000, 0.000) in the calculated cell's axes, and is, by the weights at the k-mesh's own edge, 65% Au d, 24% F p and 11% Au s. Its inverse masses along x, y and z are 0.23, 0.47 and 0.00 per electron mass.
The conduction bottom lies at k = (0.000, 0.000, 0.000) in the calculated cell's axes, and is, by the weights at the k-mesh's own edge, 44% Au d, 24% F p, 16% Au s, 8% F s and 6% Ca s. Its inverse masses along x, y and z are 0.71, 0.85 and 0.16 per electron mass.
The relaxation and the bands in r²SCAN+rVV10 took 9418 s on 16 CPU cores (AMD EPYC).
In our DFT code, on that code's own k-mesh, r²SCAN without rVV10 gives a gap of 3.25 eV and the hybrid with 41.5% exact exchange 6.95 eV. That share is 1/ε∞, with ε∞ = 2.41 from r²SCAN's linear response for F1-1, since this one's own ε∞ wasn't calculated. Adding the shift gives 6.92 eV.

S86, an ordered state, has 60 atoms in the cell that was calculated.
Relaxed:
P1; a 3.529, b 12.160, c 22.367, α 88.5, β 87.7, γ 88.0
K 0.220 0.249 0.851
K 0.216 0.965 0.428
Rb 0.159 0.995 0.943
Rb 0.157 0.988 0.596
Rb 0.295 0.492 0.616
Rb 0.333 0.472 0.449
Rb 0.293 0.465 0.105
Rb 0.360 0.204 0.188
Ca 0.304 0.243 0.699
Ca 0.752 0.995 0.772
Ca 0.758 0.518 0.779
Ca 0.235 0.751 0.859
Ca 0.750 0.736 0.522
Ca 0.255 0.748 0.691
Ca 0.214 0.211 0.348
Ca 0.757 0.938 0.265
Ca 0.754 0.461 0.276
Ca 0.253 0.714 0.356
Ca 0.733 0.732 0.026
Ca 0.259 0.702 0.190
Au 0.742 0.229 0.522
Au 0.750 0.465 0.945
Au 0.756 0.237 0.016
Au 0.244 0.974 0.105
F 0.801 0.555 0.529
F 0.701 0.917 0.511
F 0.769 0.620 0.685
F 0.720 0.867 0.872
F 0.235 0.048 0.829
F 0.745 0.860 0.675
F 0.236 0.752 0.963
F 0.701 0.403 0.863
F 0.271 0.058 0.707
F 0.812 0.340 0.661
F 0.249 0.635 0.775
F 0.770 0.200 0.763
F 0.272 0.409 0.755
F 0.673 0.177 0.935
F 0.571 0.169 0.603
F 0.242 0.855 0.772
F 0.242 0.739 0.588
F 0.743 0.634 0.862
F 0.799 0.547 0.022
F 0.577 0.915 0.036
F 0.770 0.586 0.179
F 0.740 0.843 0.361
F 0.705 0.109 0.387
F 0.751 0.818 0.183
F 0.260 0.733 0.458
F 0.239 0.397 0.340
F 0.247 0.047 0.289
F 0.922 0.032 0.176
F 0.257 0.601 0.278
F 0.747 0.255 0.286
F 0.270 0.408 0.219
F 0.913 0.289 0.442
F 0.841 0.288 0.099
F 0.259 0.821 0.271
F 0.230 0.704 0.087
F 0.761 0.603 0.374
Rb has 7 or 8 F at 2.60–3.13 Å (uncounted ones from 3.19); K has 7 or 8 F at 2.51–2.87 Å; Ca has 6 to 8 F at 2.20–2.70 Å (uncounted ones from 2.74); Au has 2 F at 2.00–2.04 Å.
By those neighbours, the Rb polyhedra share corners, edges and faces with one another and form chains; the K polyhedra share faces with one another and form chains; the Ca polyhedra share corners, edges and faces with one another and form a three-dimensional network; no two Au share an anion. All the bonds between cations and anions together form a three-dimensional network.
Volume 15.97 Å³/atom. Energy +6.5 meV/atom above DFT's lowest, where the learned potential had +7.0 above its own lowest of these.
On the final k-mesh, 7×2×1, the largest force is 0.028 eV/Å.
The gap is 2.79 eV, and the smallest direct one 3.20 eV.
The valence top lies at k = (0.429, 0.500, 0.000) in the calculated cell's axes, and is, by the weights at the k-mesh's own edge, 74% Au d, 16% F p and 9% Au s. Its inverse masses along x, y and z are 0.59, 0.01 and 0.00 per electron mass.
The conduction bottom lies at k = (0.000, 0.000, 0.000) in the calculated cell's axes, and is, by the weights at the k-mesh's own edge, 48% Au d, 27% F p, 10% Au s and 5% F s. Its inverse masses along x, y and z are 0.42, 0.25 and 0.02 per electron mass.
The relaxation and the bands in r²SCAN+rVV10 took 13765 s on 16 CPU cores (AMD EPYC).
In our DFT code, on that code's own k-mesh, r²SCAN without rVV10 gives a gap of 2.86 eV and the hybrid with 41.5% exact exchange 6.25 eV. That share is 1/ε∞, with ε∞ = 2.41 from r²SCAN's linear response for F1-1, since this one's own ε∞ wasn't calculated. Adding the shift gives 6.19 eV.
